# The electronic structure of Si3Ge3C10Se2S2N20F20, state by state

The nominal charges in Si3Ge3C10Se2S2N20F20 are Si +4, Ge +4, C +4, Se +4, S +4, N -3 and F -1. A search with a learned interatomic potential found its low states, of which a few were chosen to stand for the rest. The states were relaxed in DFT (VASP 6.6.1, r²SCAN+rVV10, PAW, a cutoff of 600 eV, no spin-orbit coupling and no U), keeping their symmetry. They were picked by the potential's energies, as the lowest states of the close polymorphs and of some unlike ones, with samples of the orderings, so some low states are left out. The relaxations used a coarser k-mesh than the final energies and bands. A structure is given by its space group, its conventional cell in Å and degrees, and one atom of each site, with its Wyckoff position and fractional coordinates. Wave vectors and meshes refer to the primitive cell that was calculated, which isn't always the one printed. An atom's neighbours are those within 1.2 times the distance of its nearest, with each distance scaled by the two atoms' covalent radii, and any within the sum of those radii.

F1-1, one ordering of polymorph F1, has 60 atoms in the cell that was calculated.
Its relaxation, from the learned potential's structure, with the volume in Å³/atom, the pressure in GPa, the largest force in eV/Å and the energy in meV/atom above the last step's:
17.652 +0.50 0.701 +6.14
17.301 +0.71 0.712 +5.71
17.009 +0.26 0.242 +3.88
16.784 -0.10 0.159 +3.84
16.883 -0.10 0.072 +3.54
16.896 0.00 0.151 +3.59
16.842 -0.03 0.040 +3.42
16.842 -0.05 0.872 +0.30
16.508 +0.18 0.842 +0.49
16.827 +0.03 0.119 +0.06
16.933 -0.07 0.103 +0.05
16.910 -0.15 0.024 +0.03
16.608 +0.02 0.622 +0.50
16.828 +0.02 0.115 +0.02
16.847 -0.11 0.050 +0.01
16.838 -0.06 0.029 0.00
Relaxed:
P1; a 6.476, b 7.754, c 21.063, α 82.0, β 84.2, γ 75.2
Si 0.252 0.705 0.903
Si 0.565 0.839 0.442
Si 0.567 0.793 0.065
Ge 0.828 0.534 0.795
Ge 0.268 0.367 0.180
Ge 0.160 0.898 0.623
C 0.169 0.319 0.318
C 0.091 0.360 0.257
C 0.564 0.321 0.330
C 0.869 0.375 0.257
C 0.187 0.539 0.704
C 0.999 0.642 0.726
C 0.777 0.331 0.318
C 0.255 0.353 0.730
C 0.378 0.314 0.330
C 0.753 0.527 0.155
Se 0.877 0.884 0.700
Se 0.379 0.611 0.636
S 0.130 0.245 0.786
S 0.967 0.286 0.375
N 0.189 0.633 0.476
N 0.741 0.619 0.104
N 0.600 0.884 0.289
N 0.929 0.963 0.126
N 0.589 0.307 0.516
N 0.714 0.273 0.005
N 0.033 0.603 0.475
N 0.609 0.318 0.047
N 0.886 0.294 0.627
N 0.207 0.268 0.963
N 0.518 0.207 0.502
N 0.231 0.144 0.996
N 0.111 0.900 0.305
N 0.988 0.024 0.163
N 0.904 0.431 0.612
N 0.637 0.106 0.873
N 0.651 0.813 0.246
N 0.798 0.017 0.871
N 0.117 0.757 0.318
N 0.753 0.426 0.204
F 0.069 0.689 0.956
F 0.299 0.059 0.628
F 0.406 0.722 0.031
F 0.611 0.658 0.412
F 0.071 0.970 0.546
F 0.310 0.889 0.903
F 0.324 0.574 0.159
F 0.345 0.962 0.421
F 0.876 0.491 0.875
F 0.622 0.732 0.802
F 0.500 0.201 0.185
F 0.558 0.799 0.517
F 0.451 0.545 0.916
F 0.663 0.413 0.772
F 0.439 0.926 0.114
F 0.155 0.336 0.114
F 0.175 0.698 0.836
F 0.439 0.266 0.703
F 0.690 0.897 0.012
F 0.749 0.935 0.418
Si has 4 N/F at 1.56–1.68 Å; Ge has 2 or 3 F at 1.71–1.76 Å; C has 0 to 2 N/F at 1.20–1.36 Å; C–S contacts of 1.63–1.74 Å; C–C contacts of 1.22–1.44 Å; C–Se contacts of 1.86–1.91 Å; N–N contacts of 1.10 Å; Se–C contacts of 1.86–1.91 Å.
By those neighbours, no two Si share an anion; no two Ge share an anion; the C polyhedra share corners with one another and form isolated groups; no two Se share an anion; no two S share an anion. All the bonds between cations and anions together form isolated groups.

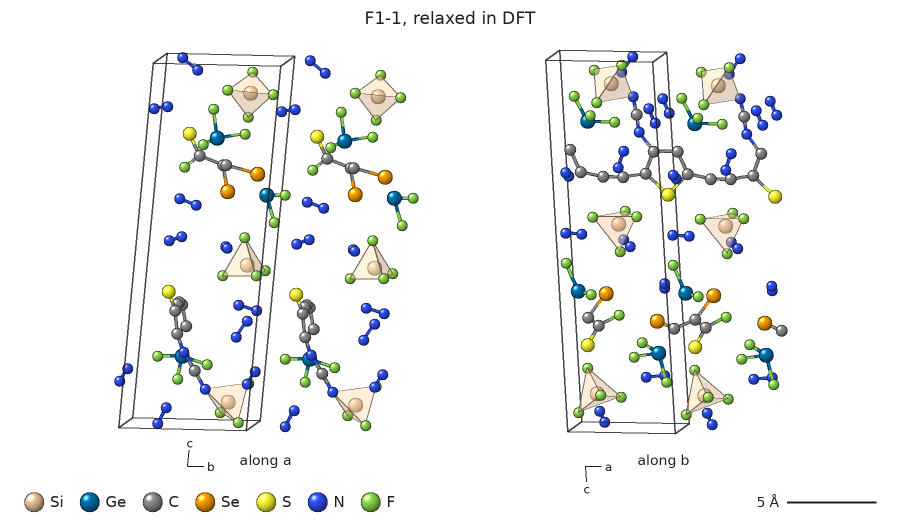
F1-1, relaxed in DFT, seen along a (left) and along b (right), with its conventional cell outlined. Polyhedra are drawn round Si.

Volume 16.84 Å³/atom. Energy 0.0 meV/atom above DFT's lowest, where the learned potential had 0.0 above its own lowest of these.
On the final k-mesh, 4×3×1, the largest force is 0.029 eV/Å.
The gap is 0.63 eV, and direct.
The valence top lies at k = (0.500, 0.000, 0.000) in the calculated cell's axes, and is 81% C p, 10% N p and 5% C d. Its inverse masses along x, y and z are 9.73, 0.03 and 0.00 per electron mass.
The conduction bottom lies at k = (0.500, 0.000, 0.000) in the calculated cell's axes, and is 62% C p, 11% F p, 10% S p and 9% Se p. Its inverse masses along x, y and z are 0.03, 0.88 and 0.00 per electron mass.
The relaxation and the bands in r²SCAN+rVV10 took 17284 s on 16 CPU cores (AMD EPYC).
In our DFT code, on that code's own k-mesh, r²SCAN without rVV10 gives a gap of 1.29 eV and the hybrid with 38.1% exact exchange 3.37 eV. That share is 1/ε∞, with ε∞ = 2.62 from r²SCAN's linear response for this state. Adding the shift gives 2.71 eV.
The density of states per eV and atom, smeared by 0.1 eV, against the energy in eV from the valence top. An orbital's share counts only what lies in the atoms' spheres. Energies with no states are left out. Columns: total, C p, N p, F p, Se p.
-8.0: 0.31 0.03 0.01 0.15 0.01
-7.8: 0.59 0.02 0.03 0.34 0.00
-7.6: 0.73 0.03 0.20 0.27 0.00
-7.4: 0.74 0.05 0.26 0.22 0.00
-7.2: 0.76 0.03 0.24 0.27 0.00
-7.0: 0.73 0.03 0.23 0.26 0.00
-6.8: 0.74 0.03 0.22 0.26 0.01
-6.6: 0.86 0.03 0.26 0.31 0.01
-6.4: 0.94 0.02 0.26 0.39 0.01
-6.2: 1.06 0.03 0.27 0.50 0.00
-6.0: 1.09 0.03 0.30 0.48 0.01
-5.8: 0.90 0.03 0.32 0.29 0.02
-5.6: 0.62 0.02 0.17 0.26 0.01
-5.4: 0.76 0.02 0.10 0.43 0.01
-5.2: 0.99 0.03 0.10 0.61 0.01
-5.0: 0.92 0.05 0.11 0.52 0.02
-4.8: 0.72 0.04 0.15 0.35 0.01
-4.6: 0.49 0.03 0.11 0.22 0.00
-4.4: 0.21 0.01 0.03 0.12 0.00
-4.2: 0.26 0.05 0.01 0.11 0.00
-4.0: 0.21 0.04 0.01 0.06 0.01
-3.8: 0.07 0.01 0.00 0.02 0.01
-3.6: 0.06 0.01 0.01 0.00 0.00
-3.4: 0.25 0.02 0.01 0.03 0.05
-3.2: 0.20 0.02 0.03 0.02 0.03
-3.0: 0.06 0.02 0.01 0.00 0.00
-2.8: 0.18 0.05 0.02 0.01 0.02
-2.6: 0.26 0.03 0.02 0.02 0.04
-2.4: 0.23 0.03 0.05 0.02 0.01
-2.2: 0.01 0.00 0.00 0.00 0.00
-2.0: 0.02 0.01 0.00 0.00 0.00
-1.8: 0.09 0.02 0.01 0.00 0.00
-1.6: 0.11 0.02 0.01 0.00 0.02
-1.4: 0.10 0.02 0.01 0.00 0.02
-1.2: 0.03 0.01 0.00 0.00 0.00
-1.0: 0.06 0.02 0.01 0.00 0.00
0.0: 0.03 0.02 0.00 0.00 0.00
0.6: 0.06 0.02 0.00 0.00 0.00
0.8: 0.10 0.03 0.00 0.01 0.01
1.0: 0.03 0.01 0.00 0.00 0.00
1.2: 0.02 0.01 0.00 0.00 0.00
2.0: 0.08 0.01 0.00 0.01 0.01
2.2: 0.16 0.02 0.01 0.01 0.03
2.4: 0.04 0.00 0.02 0.00 0.00
2.6: 0.24 0.00 0.12 0.00 0.00
2.8: 0.26 0.01 0.12 0.00 0.00
3.0: 0.43 0.03 0.18 0.01 0.01
3.2: 0.66 0.04 0.26 0.02 0.02
3.4: 0.47 0.03 0.20 0.01 0.01
3.6: 0.29 0.04 0.10 0.01 0.00
3.8: 0.51 0.06 0.17 0.01 0.00
4.0: 0.51 0.04 0.23 0.01 0.00
4.2: 0.49 0.03 0.21 0.01 0.00
4.4: 0.49 0.04 0.16 0.02 0.01
4.6: 0.12 0.01 0.03 0.01 0.00
4.8: 0.12 0.01 0.00 0.01 0.00
5.0: 0.11 0.01 0.00 0.01 0.01
5.2: 0.13 0.01 0.00 0.01 0.01
5.4: 0.09 0.00 0.00 0.01 0.00
5.6: 0.21 0.02 0.02 0.01 0.00
5.8: 0.28 0.03 0.02 0.02 0.01
6.0: 0.32 0.03 0.01 0.02 0.01
6.2: 0.22 0.01 0.01 0.01 0.01
6.4: 0.08 0.00 0.00 0.00 0.00
6.6: 0.24 0.02 0.01 0.01 0.00
6.8: 0.24 0.02 0.01 0.01 0.00
7.0: 0.28 0.03 0.01 0.02 0.00
7.2: 0.24 0.02 0.01 0.02 0.00
7.4: 0.32 0.03 0.01 0.02 0.00
7.6: 0.23 0.02 0.01 0.01 0.00
7.8: 0.26 0.02 0.01 0.02 0.00
8.0: 0.32 0.02 0.01 0.03 0.00
8.2: 0.39 0.02 0.02 0.03 0.00
8.4: 0.44 0.02 0.02 0.04 0.00
8.6: 0.44 0.01 0.02 0.04 0.00
8.8: 0.37 0.01 0.01 0.03 0.00

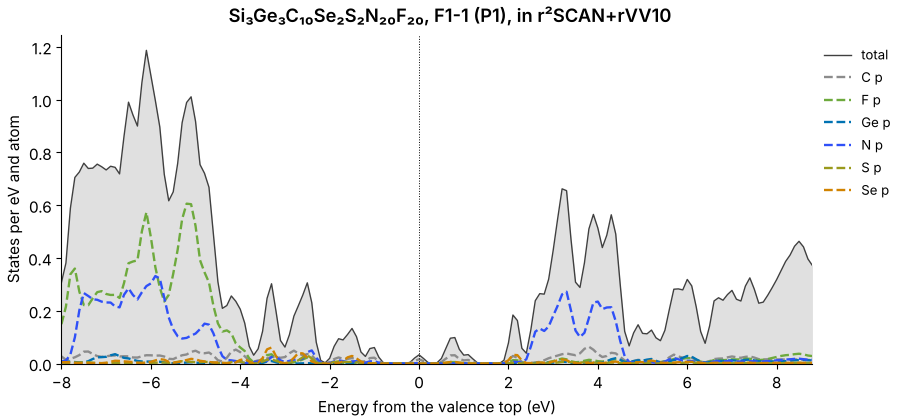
Density of states of F1-1, smeared by 0.1 eV. The gap on the k-mesh is 0.63 eV. The valence top has most weight on C p, and the conduction bottom on C p. No bands along a path were calculated for this cell of 60 atoms.

F1-3, an ordering of polymorph F1, has 60 atoms in the cell that was calculated.
Its relaxation, from the learned potential's structure, with the volume in Å³/atom, the pressure in GPa, the largest force in eV/Å and the energy in meV/atom above the last step's:
17.756 +0.53 0.689 +6.56
17.403 +0.73 0.710 +6.15
17.131 +0.43 0.352 +4.44
16.887 -0.10 0.181 +4.10
16.948 -0.10 0.118 +3.90
17.032 -0.09 0.145 +3.84
16.888 +0.06 0.059 +3.71
16.886 -0.07 0.111 +3.72
16.924 -0.10 0.084 +3.60
16.852 -0.07 0.107 +3.59
16.843 -0.11 0.098 +3.56
16.583 +0.07 0.292 +3.78
16.753 +0.06 0.077 +3.56
16.789 -0.07 0.136 +3.54
16.793 -0.07 0.111 +3.53
16.793 -0.06 0.881 +0.33
16.459 +0.19 0.875 +0.56
16.830 -0.05 0.136 +0.06
16.842 -0.10 0.038 +0.05
16.786 -0.02 0.074 +0.05
16.813 -0.11 0.054 +0.04
16.792 -0.11 0.021 +0.03
16.671 +0.04 0.174 +0.07
16.740 -0.04 0.040 +0.03
16.740 +0.01 1.018 +3.79
16.407 +0.27 1.024 +4.08
16.814 0.00 0.287 +3.50
16.858 -0.10 0.103 +3.49
16.791 -0.10 0.120 +3.46
16.607 +0.09 0.189 +3.52
16.728 +0.01 0.013 +3.46
16.728 -0.04 0.867 +0.26
16.396 +0.24 0.861 +0.55
16.762 +0.02 0.138 +0.03
16.862 -0.09 0.162 +0.04
16.824 -0.11 0.027 0.00
16.762 -0.03 0.041 +0.01
16.770 -0.03 0.011 0.00
Relaxed:
P1; a 6.596, b 7.777, c 20.596, α 82.1, β 83.8, γ 74.7
Si 0.243 0.715 0.904
Si 0.574 0.828 0.443
Si 0.563 0.793 0.065
Ge 0.812 0.551 0.796
Ge 0.272 0.376 0.179
Ge 0.164 0.889 0.625
C 0.181 0.310 0.318
C 0.096 0.356 0.258
C 0.571 0.312 0.328
C 0.878 0.369 0.258
C 0.180 0.538 0.706
C 0.993 0.650 0.726
C 0.780 0.320 0.319
C 0.240 0.356 0.736
C 0.387 0.305 0.329
C 0.760 0.525 0.153
Se 0.975 0.263 0.384
Se 0.380 0.603 0.640
S 0.894 0.870 0.697
S 0.105 0.258 0.794
N 0.199 0.623 0.476
N 0.740 0.619 0.101
N 0.616 0.875 0.288
N 0.937 0.968 0.119
N 0.582 0.288 0.520
N 0.722 0.268 0.996
N 0.037 0.610 0.477
N 0.622 0.319 0.038
N 0.883 0.285 0.630
N 0.204 0.276 0.960
N 0.497 0.201 0.504
N 0.233 0.157 0.996
N 0.135 0.891 0.296
N 0.990 0.041 0.153
N 0.901 0.421 0.614
N 0.619 0.104 0.864
N 0.680 0.815 0.243
N 0.780 0.019 0.867
N 0.133 0.752 0.315
N 0.768 0.423 0.203
F 0.065 0.697 0.958
F 0.290 0.053 0.633
F 0.396 0.724 0.034
F 0.627 0.644 0.414
F 0.080 0.965 0.547
F 0.302 0.897 0.905
F 0.332 0.582 0.166
F 0.356 0.945 0.421
F 0.855 0.526 0.878
F 0.608 0.749 0.798
F 0.503 0.211 0.181
F 0.563 0.794 0.520
F 0.439 0.553 0.914
F 0.654 0.426 0.774
F 0.445 0.925 0.116
F 0.166 0.363 0.109
F 0.165 0.715 0.834
F 0.424 0.262 0.712
F 0.675 0.898 0.009
F 0.750 0.928 0.419
Si has 4 N/F at 1.56–1.68 Å; Ge has 2 or 3 F at 1.71–1.76 Å; C has 0 to 2 N/F at 1.21–1.36 Å; C–Se contacts of 1.88–1.91 Å; C–C contacts of 1.22–1.44 Å; C–S contacts of 1.63–1.71 Å; N–N contacts of 1.10 Å; Se–C contacts of 1.88–1.91 Å.
By those neighbours, no two Si share an anion; no two Ge share an anion; the C polyhedra share corners with one another and form isolated groups; no two Se share an anion; no two S share an anion. All the bonds between cations and anions together form isolated groups.

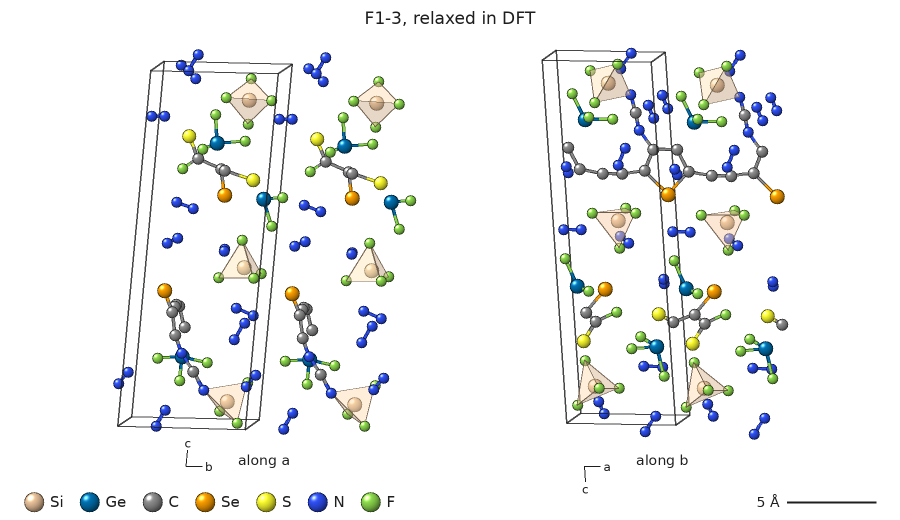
F1-3, relaxed in DFT, seen along a (left) and along b (right), with its conventional cell outlined. Polyhedra are drawn round Si.

Volume 16.77 Å³/atom. Energy +2.8 meV/atom above DFT's lowest, where the learned potential had +2.9 above its own lowest of these.
On the final k-mesh, 4×3×1, the largest force is 0.008 eV/Å.
The gap is 0.65 eV, and direct.
The valence top lies at k = (0.500, 0.000, 0.000) in the calculated cell's axes, and is 79% C p, 10% N p, 5% C d and 3% Se p. Its inverse masses along x, y and z are 10.53, 0.04 and 0.00 per electron mass.
The conduction bottom lies at k = (0.500, 0.000, 0.000) in the calculated cell's axes, and is 64% C p, 16% S p and 12% F p. Its inverse masses along x, y and z are 0.04, 0.62 and 0.00 per electron mass.
The relaxation and the bands in r²SCAN+rVV10 took 15408 s on 16 CPU cores (Intel(R) Xeon(R) Processor), not counting earlier runs of it.
In our DFT code, on that code's own k-mesh, r²SCAN without rVV10 gives a gap of 1.30 eV and the hybrid with 38.1% exact exchange 3.38 eV. That share is 1/ε∞, with ε∞ = 2.62 from r²SCAN's linear response for F1-1, since this one's own ε∞ wasn't calculated. Adding the shift gives 2.73 eV.
The density of states per eV and atom, smeared by 0.1 eV, against the energy in eV from the valence top. An orbital's share counts only what lies in the atoms' spheres. Energies with no states are left out. Columns: total, C p, N p, F p.
-8.0: 0.35 0.03 0.01 0.18
-7.8: 0.65 0.01 0.09 0.35
-7.6: 0.83 0.01 0.25 0.34
-7.4: 0.72 0.01 0.27 0.23
-7.2: 0.73 0.03 0.22 0.27
-7.0: 0.66 0.04 0.20 0.20
-6.8: 0.70 0.04 0.20 0.23
-6.6: 0.79 0.02 0.23 0.30
-6.4: 1.09 0.03 0.25 0.51
-6.2: 1.11 0.03 0.30 0.49
-6.0: 1.10 0.04 0.36 0.39
-5.8: 0.79 0.02 0.28 0.28
-5.6: 0.55 0.01 0.14 0.26
-5.4: 0.81 0.03 0.09 0.46
-5.2: 0.99 0.06 0.10 0.56
-5.0: 0.81 0.04 0.12 0.47
-4.8: 0.73 0.03 0.16 0.36
-4.6: 0.44 0.03 0.11 0.19
-4.4: 0.18 0.01 0.02 0.11
-4.2: 0.23 0.03 0.01 0.12
-4.0: 0.29 0.06 0.01 0.09
-3.8: 0.10 0.02 0.00 0.02
-3.6: 0.28 0.03 0.01 0.04
-3.4: 0.05 0.00 0.00 0.01
-3.2: 0.03 0.01 0.01 0.00
-3.0: 0.18 0.03 0.03 0.01
-2.8: 0.21 0.04 0.01 0.01
-2.6: 0.20 0.03 0.02 0.02
-2.4: 0.20 0.03 0.05 0.01
-2.2: 0.06 0.01 0.02 0.00
-1.8: 0.06 0.01 0.00 0.00
-1.6: 0.19 0.04 0.01 0.00
-1.4: 0.07 0.01 0.01 0.00
-1.2: 0.02 0.01 0.00 0.00
-1.0: 0.07 0.02 0.01 0.00
-0.8: 0.01 0.00 0.00 0.00
-0.2: 0.01 0.00 0.00 0.00
0.0: 0.03 0.02 0.00 0.00
0.6: 0.06 0.02 0.00 0.00
0.8: 0.11 0.04 0.00 0.01
1.0: 0.03 0.01 0.00 0.00
1.8: 0.01 0.00 0.00 0.00
2.0: 0.13 0.03 0.01 0.01
2.2: 0.11 0.00 0.01 0.01
2.4: 0.11 0.00 0.05 0.00
2.6: 0.27 0.01 0.13 0.00
2.8: 0.37 0.02 0.17 0.01
3.0: 0.46 0.03 0.19 0.01
3.2: 0.57 0.03 0.24 0.01
3.4: 0.42 0.03 0.15 0.01
3.6: 0.26 0.04 0.08 0.01
3.8: 0.43 0.05 0.14 0.01
4.0: 0.51 0.03 0.25 0.01
4.2: 0.52 0.03 0.23 0.01
4.4: 0.46 0.04 0.15 0.02
4.6: 0.12 0.02 0.03 0.01
4.8: 0.09 0.00 0.00 0.01
5.0: 0.13 0.01 0.01 0.01
5.2: 0.15 0.01 0.01 0.01
5.4: 0.12 0.01 0.00 0.01
5.6: 0.22 0.02 0.01 0.01
5.8: 0.30 0.03 0.02 0.02
6.0: 0.29 0.02 0.01 0.02
6.2: 0.19 0.01 0.01 0.01
6.4: 0.13 0.01 0.00 0.01
6.6: 0.26 0.02 0.01 0.01
6.8: 0.25 0.02 0.01 0.01
7.0: 0.23 0.02 0.01 0.02
7.2: 0.25 0.02 0.01 0.02
7.4: 0.28 0.02 0.01 0.02
7.6: 0.24 0.01 0.01 0.01
7.8: 0.27 0.02 0.01 0.02
8.0: 0.35 0.02 0.01 0.03
8.2: 0.40 0.02 0.02 0.03
8.4: 0.46 0.02 0.02 0.04
8.6: 0.41 0.02 0.02 0.03

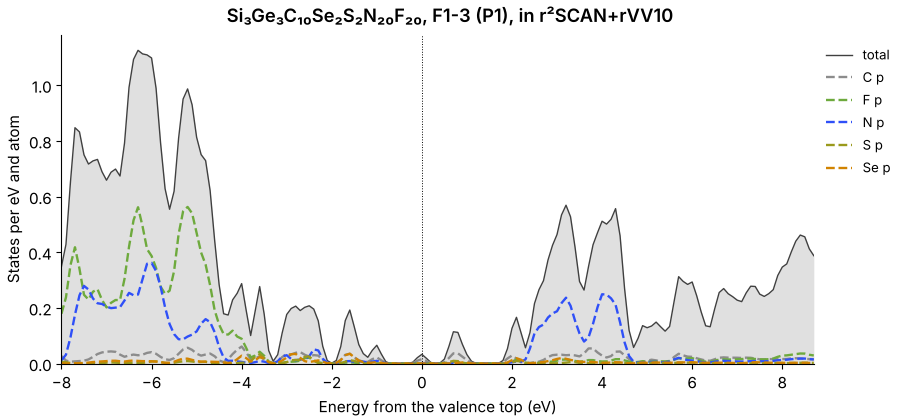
Density of states of F1-3, smeared by 0.1 eV. The gap on the k-mesh is 0.65 eV. The valence top has most weight on C p, and the conduction bottom on C p. No bands along a path were calculated for this cell of 60 atoms.

F1-SQS, a special quasirandom structure of polymorph F1, has 60 atoms in the cell that was calculated.
Relaxed:
P1; a 7.062, b 7.297, c 21.072, α 91.4, β 90.1, γ 115.7
Si 0.502 0.068 0.298
Si 0.135 0.285 0.094
Si 0.037 0.599 0.637
Ge 0.089 0.718 0.747
Ge 0.024 0.265 0.368
Ge 0.119 0.659 0.297
C 0.489 0.699 0.608
C 0.854 0.695 0.607
C 0.231 0.947 0.304
C 0.311 0.691 0.612
C 0.647 0.471 0.243
C 0.884 0.399 0.314
C 0.692 0.335 0.287
C 0.302 0.645 0.872
C 0.681 0.700 0.607
C 0.754 0.531 0.831
Se 0.220 0.492 0.791
Se 0.087 0.101 0.275
S 0.054 0.201 0.528
S 0.623 0.250 0.910
N 0.614 0.286 0.467
N 0.713 0.485 0.888
N 0.849 0.078 0.714
N 0.951 0.993 0.908
N 0.305 0.806 0.464
N 0.752 0.839 0.047
N 0.524 0.310 0.507
N 0.631 0.730 0.015
N 0.804 0.727 0.400
N 0.105 0.684 0.048
N 0.165 0.668 0.476
N 0.205 0.818 0.021
N 0.521 0.243 0.664
N 0.985 0.020 0.857
N 0.678 0.711 0.433
N 0.542 0.936 0.158
N 0.702 0.986 0.738
N 0.568 0.967 0.209
N 0.400 0.223 0.699
N 0.803 0.597 0.779
F 0.088 0.257 0.022
F 0.272 0.579 0.351
F 0.397 0.207 0.935
F 0.938 0.376 0.595
F 0.625 0.970 0.338
F 0.190 0.112 0.119
F 0.260 0.515 0.919
F 0.815 0.064 0.527
F 0.826 0.614 0.218
F 0.526 0.363 0.194
F 0.507 0.772 0.876
F 0.104 0.038 0.491
F 0.328 0.493 0.109
F 0.555 0.574 0.273
F 0.502 0.157 0.836
F 0.196 0.759 0.883
F 0.940 0.275 0.132
F 0.214 0.598 0.227
F 0.713 0.338 0.985
F 0.111 0.145 0.593
Si has 1 or 4 F at 1.55–1.69 Å; Ge has 1 or 2 N/F at 1.74–2.24 Å; C has 0 to 3 N/F at 1.19–1.36 Å; S has 3 or 4 N/F at 1.53–1.75 Å; C–C contacts of 1.24–1.51 Å; Si–C contacts of 1.73 Å; C–Se contacts of 1.92–1.97 Å; N–N contacts of 1.10 Å; Se–C contacts of 1.92–1.97 Å.
By those neighbours, no two Si share an anion; the Ge polyhedra share corners with one another and form isolated groups; no two C share an anion; no two Se share an anion; no two S share an anion. All the bonds between cations and anions together form isolated groups.
Volume 16.31 Å³/atom. Energy +385.7 meV/atom above DFT's lowest, where the learned potential had +416.0 above its own lowest of these.
On the final k-mesh, 4×4×1, the largest force is 0.038 eV/Å.
The gap is 0.34 eV, and the smallest direct one 0.36 eV.
The valence top lies at k = (0.500, 0.500, 0.000) in the calculated cell's axes, and is 21% Ge p, 18% Se p, 12% Ge s, 11% C p and 10% N p. Its inverse masses along x, y and z are 0.93, 0.08 and 0.00 per electron mass.
The conduction bottom lies at k = (0.000, 0.000, 0.000) in the calculated cell's axes, and is 39% C p, 26% N p, 8% Si p, 7% F p and 4% Ge p. Its inverse masses along x, y and z are 0.50, 0.19 and 0.00 per electron mass.
The relaxation and the bands in r²SCAN+rVV10 took 31154 s on 16 CPU cores (AMD EPYC).
In our DFT code, on that code's own k-mesh, r²SCAN without rVV10 gives a gap of 0.42 eV and the hybrid with 38.1% exact exchange 2.16 eV. That share is 1/ε∞, with ε∞ = 2.62 from r²SCAN's linear response for F1-1. Adding the shift gives 2.08 eV.

S10, an ordered state, has 60 atoms in the cell that was calculated.
Its relaxation, from the learned potential's structure, with the volume in Å³/atom, the pressure in GPa, the largest force in eV/Å and the energy in meV/atom above the last step's:
18.257 +0.51 0.693 +2.75
17.893 +0.72 0.708 +2.42
17.684 +0.18 0.197 +0.65
17.448 -0.16 0.190 +0.65
17.477 -0.06 0.083 +0.32
17.450 -0.08 0.076 +0.25
17.463 -0.10 0.098 +0.18
17.324 +0.06 0.106 +0.21
17.390 -0.06 0.163 +0.14
17.369 -0.06 0.217 +0.13
17.397 -0.10 0.185 +0.08
17.380 -0.05 0.112 +0.08
17.328 -0.01 0.171 +0.06
17.349 -0.08 0.077 +0.04
17.316 -0.02 0.085 +0.04
17.316 -0.03 0.844 -3.04
16.971 +0.20 0.828 -2.78
17.434 +0.05 0.106 -3.27
17.687 -0.21 0.335 -3.14
17.501 -0.07 0.058 -3.27
17.518 -0.12 0.019 -3.29
17.518 -0.07 0.948 +0.28
17.170 +0.15 0.966 +0.38
17.399 -0.04 0.230 +0.04
17.366 -0.05 0.102 +0.02
17.327 -0.01 0.080 0.00
17.354 -0.03 0.035 0.00
The relaxation didn't finish. Its last structure:
P1; a 6.453, b 8.418, c 19.505, α 88.1, β 85.6, γ 80.3
Si 0.185 0.529 0.909
Si 0.553 0.330 0.423
Si 0.720 0.828 0.032
Ge 0.744 0.286 0.805
Ge 0.325 0.576 0.201
Ge 0.039 0.508 0.589
C 0.202 0.713 0.336
C 0.140 0.676 0.273
C 0.596 0.732 0.349
C 0.917 0.693 0.272
C 0.095 0.257 0.704
C 0.911 0.353 0.724
C 0.813 0.728 0.336
C 0.155 0.106 0.739
C 0.410 0.723 0.350
C 0.839 0.700 0.154
Se 0.783 0.541 0.682
Se 0.286 0.298 0.627
S 0.030 0.036 0.806
S 0.989 0.755 0.396
N 0.145 0.143 0.466
N 0.854 0.715 0.092
N 0.622 0.096 0.277
N 0.142 0.101 0.116
N 0.501 0.838 0.517
N 0.749 0.289 0.046
N 0.044 0.061 0.490
N 0.649 0.386 0.075
N 0.797 0.959 0.654
N 0.238 0.132 0.948
N 0.622 0.764 0.546
N 0.393 0.057 0.938
N 0.084 0.265 0.280
N 0.077 0.007 0.147
N 0.781 0.079 0.629
N 0.609 0.810 0.825
N 0.597 0.056 0.226
N 0.750 0.737 0.844
N 0.091 0.141 0.300
N 0.812 0.677 0.215
F 0.988 0.545 0.961
F 0.939 0.465 0.513
F 0.576 0.729 0.996
F 0.604 0.149 0.446
F 0.137 0.681 0.565
F 0.225 0.700 0.884
F 0.417 0.709 0.142
F 0.379 0.356 0.370
F 0.782 0.291 0.892
F 0.554 0.463 0.805
F 0.534 0.445 0.230
F 0.469 0.432 0.488
F 0.379 0.439 0.945
F 0.569 0.159 0.788
F 0.579 0.980 0.066
F 0.200 0.460 0.152
F 0.139 0.432 0.845
F 0.327 0.016 0.711
F 0.879 0.888 0.976
F 0.760 0.382 0.390
Si has 4 N/F at 1.56–1.68 Å; Ge has 2 or 3 F at 1.71–1.77 Å; C has 0 to 2 N/F at 1.21–1.36 Å; C–C contacts of 1.21–1.44 Å; C–S contacts of 1.63–1.73 Å; C–Se contacts of 1.86–1.92 Å; N–N contacts of 1.10 Å; Se–C contacts of 1.86–1.92 Å.
By those neighbours, no two Si share an anion; no two Ge share an anion; the C polyhedra share corners with one another and form isolated groups; no two Se share an anion; no two S share an anion. All the bonds between cations and anions together form isolated groups.

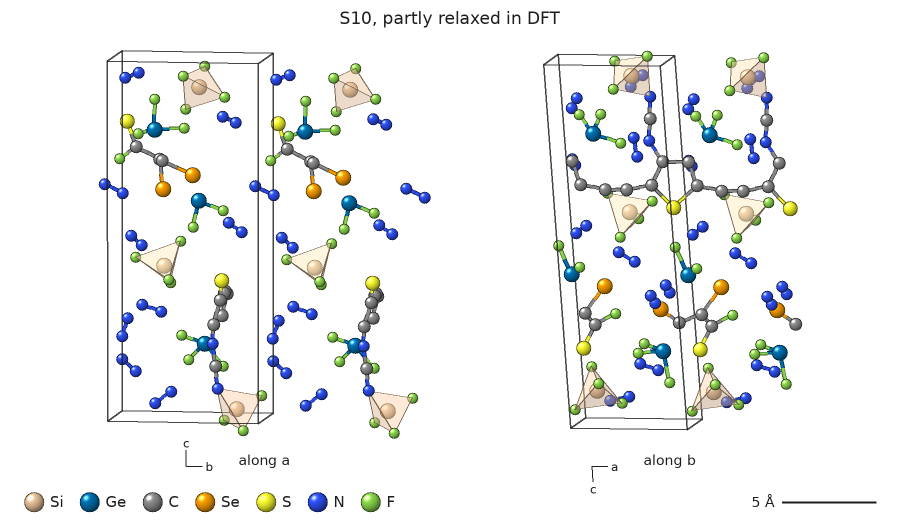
S10, partly relaxed in DFT, seen along a (left) and along b (right), with its conventional cell outlined. Polyhedra are drawn round Si.

Volume 17.35 Å³/atom. Energy +4.0 meV/atom above DFT's lowest, where the learned potential had +2.7 above its own lowest of these.
On the final k-mesh, 4×3×2, the largest force is 0.819 eV/Å.
The gap is 0.72 eV, and the smallest direct one 0.80 eV.
The valence top lies at k = (0.500, 0.000, 0.000) in the calculated cell's axes, and is 80% C p, 11% N p and 5% C d. Its inverse masses along x, y and z are 8.12, 0.01 and 0.00 per electron mass.
The conduction bottom lies at k = (0.000, 0.000, 0.000) in the calculated cell's axes, and is 60% C p, 11% S p, 11% F p and 10% Se p. Its inverse masses along x, y and z are 0.25, 0.09 and 0.00 per electron mass.
The relaxation and the bands in r²SCAN+rVV10 took 7316 s on 16 CPU cores (AMD EPYC), not counting earlier runs of it.
In our DFT code, on that code's own k-mesh, r²SCAN without rVV10 gives a gap of 1.30 eV and the hybrid with 38.1% exact exchange 3.42 eV. That share is 1/ε∞, with ε∞ = 2.62 from r²SCAN's linear response for F1-1, since this one's own ε∞ wasn't calculated. Adding the shift gives 2.84 eV.
The density of states per eV and atom, smeared by 0.1 eV, against the energy in eV from the valence top. An orbital's share counts only what lies in the atoms' spheres. Energies with no states are left out. Columns: total, C p, N p, F p, Se p.
-8.0: 0.45 0.06 0.02 0.20 0.01
-7.8: 0.39 0.02 0.01 0.22 0.01
-7.6: 0.34 0.02 0.02 0.20 0.00
-7.4: 0.48 0.04 0.13 0.17 0.00
-7.2: 0.84 0.05 0.24 0.30 0.00
-7.0: 0.80 0.03 0.26 0.28 0.00
-6.8: 0.91 0.03 0.29 0.32 0.01
-6.6: 0.99 0.03 0.30 0.37 0.01
-6.4: 1.07 0.03 0.35 0.38 0.01
-6.2: 0.88 0.02 0.29 0.33 0.00
-6.0: 1.05 0.03 0.26 0.50 0.00
-5.8: 0.95 0.03 0.27 0.40 0.01
-5.6: 0.62 0.03 0.19 0.22 0.01
-5.4: 0.80 0.02 0.16 0.42 0.01
-5.2: 1.13 0.03 0.19 0.63 0.01
-5.0: 0.90 0.05 0.13 0.47 0.02
-4.8: 0.76 0.03 0.15 0.38 0.01
-4.6: 0.57 0.04 0.10 0.29 0.00
-4.4: 0.27 0.01 0.05 0.14 0.00
-4.2: 0.23 0.03 0.01 0.13 0.00
-4.0: 0.27 0.05 0.01 0.09 0.01
-3.8: 0.11 0.02 0.00 0.03 0.01
-3.6: 0.04 0.01 0.01 0.00 0.00
-3.4: 0.20 0.02 0.01 0.03 0.05
-3.2: 0.23 0.02 0.03 0.02 0.04
-3.0: 0.08 0.02 0.01 0.00 0.00
-2.8: 0.15 0.05 0.01 0.00 0.01
-2.6: 0.23 0.03 0.02 0.01 0.04
-2.4: 0.30 0.04 0.05 0.02 0.02
-2.2: 0.03 0.01 0.01 0.00 0.00
-1.8: 0.07 0.02 0.01 0.00 0.00
-1.6: 0.11 0.02 0.01 0.00 0.01
-1.4: 0.12 0.02 0.01 0.00 0.03
-1.2: 0.03 0.01 0.00 0.00 0.00
-1.0: 0.06 0.02 0.01 0.00 0.00
-0.8: 0.02 0.01 0.00 0.00 0.00
0.0: 0.03 0.02 0.00 0.00 0.00
0.6: 0.03 0.01 0.00 0.00 0.00
0.8: 0.12 0.04 0.00 0.01 0.01
1.0: 0.01 0.00 0.00 0.00 0.00
1.2: 0.02 0.01 0.00 0.00 0.00
1.4: 0.02 0.01 0.00 0.00 0.00
2.0: 0.04 0.00 0.00 0.00 0.01
2.2: 0.17 0.03 0.01 0.01 0.03
2.4: 0.03 0.01 0.00 0.00 0.00
2.6: 0.05 0.00 0.02 0.00 0.00
2.8: 0.24 0.01 0.10 0.00 0.01
3.0: 0.32 0.03 0.11 0.01 0.01
3.2: 0.31 0.02 0.11 0.01 0.01
3.4: 0.61 0.03 0.26 0.01 0.01
3.6: 0.59 0.04 0.27 0.01 0.00
3.8: 0.61 0.06 0.24 0.01 0.00
4.0: 0.55 0.05 0.23 0.01 0.00
4.2: 0.40 0.03 0.19 0.01 0.00
4.4: 0.48 0.04 0.17 0.01 0.01
4.6: 0.31 0.02 0.10 0.01 0.00
4.8: 0.11 0.01 0.01 0.01 0.00
5.0: 0.16 0.01 0.01 0.01 0.01
5.2: 0.16 0.01 0.01 0.01 0.01
5.4: 0.12 0.00 0.00 0.01 0.01
5.6: 0.15 0.01 0.01 0.01 0.00
5.8: 0.32 0.04 0.02 0.02 0.00
6.0: 0.25 0.03 0.01 0.02 0.01
6.2: 0.19 0.02 0.01 0.01 0.00
6.4: 0.12 0.01 0.00 0.01 0.00
6.6: 0.20 0.01 0.01 0.01 0.00
6.8: 0.22 0.02 0.01 0.01 0.00
7.0: 0.22 0.02 0.01 0.01 0.00
7.2: 0.27 0.03 0.01 0.02 0.00
7.4: 0.31 0.03 0.01 0.02 0.00
7.6: 0.31 0.02 0.01 0.02 0.00
7.8: 0.33 0.02 0.01 0.02 0.00
8.0: 0.38 0.02 0.01 0.03 0.00
8.2: 0.38 0.01 0.01 0.03 0.00
8.4: 0.39 0.02 0.01 0.03 0.00
8.6: 0.37 0.01 0.01 0.03 0.00

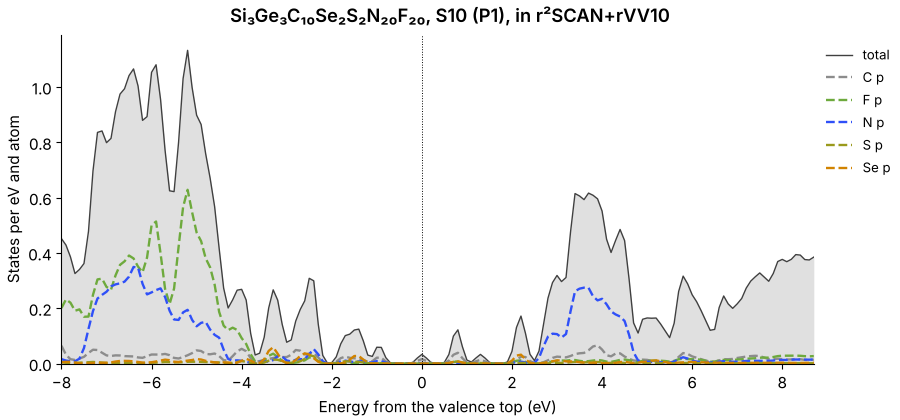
Density of states of S10, smeared by 0.1 eV. The gap on the k-mesh is 0.72 eV. The valence top has most weight on C p, and the conduction bottom on C p. No bands along a path were calculated for this cell of 60 atoms.

S13, an ordered state, has 60 atoms in the cell that was calculated.
Its relaxation, from the learned potential's structure, with the volume in Å³/atom, the pressure in GPa, the largest force in eV/Å and the energy in meV/atom above the last step's:
18.367 +0.50 0.683 +2.71
18.002 +0.70 0.697 +2.39
17.776 +0.14 0.170 +0.59
17.621 -0.09 0.199 +0.58
17.704 -0.09 0.072 +0.34
17.721 -0.04 0.127 +0.33
17.668 -0.07 0.032 +0.24
17.526 -0.01 0.056 +0.24
17.568 -0.10 0.081 +0.19
17.533 -0.07 0.099 +0.16
17.494 -0.09 0.278 +0.17
17.525 -0.11 0.152 +0.12
17.463 +0.08 0.345 +0.15
17.513 -0.08 0.068 +0.06
17.473 -0.02 0.132 +0.05
17.473 -0.05 0.842 -3.07
17.126 +0.16 0.824 -2.87
17.497 -0.01 0.117 -3.31
17.586 -0.10 0.115 -3.31
17.540 -0.14 0.027 -3.35
17.183 +0.12 0.383 -3.00
17.540 -0.04 0.952 +0.24
17.192 +0.18 0.976 +0.45
17.546 -0.06 0.240 +0.03
17.523 -0.05 0.042 0.00
17.524 -0.09 0.072 -0.01
17.483 -0.12 0.039 -0.01
17.178 +0.10 0.121 +0.18
17.386 +0.01 0.051 +0.01
17.420 -0.02 0.020 0.00
The relaxation didn't finish. Its last structure:
P1; a 6.463, b 8.533, c 19.276, α 86.8, β 87.0, γ 80.3
Si 0.173 0.534 0.904
Si 0.530 0.317 0.414
Si 0.732 0.830 0.031
Ge 0.719 0.297 0.805
Ge 0.345 0.585 0.205
Ge 0.054 0.501 0.589
C 0.227 0.740 0.336
C 0.163 0.693 0.274
C 0.622 0.757 0.348
C 0.941 0.707 0.272
C 0.075 0.252 0.708
C 0.894 0.353 0.724
C 0.839 0.751 0.335
C 0.125 0.106 0.749
C 0.436 0.751 0.349
C 0.859 0.700 0.153
Se 0.781 0.538 0.674
Se 0.273 0.276 0.633
S 0.995 0.049 0.818
S 0.016 0.788 0.394
N 0.135 0.152 0.462
N 0.871 0.710 0.091
N 0.501 0.106 0.246
N 0.165 0.109 0.117
N 0.497 0.864 0.518
N 0.751 0.296 0.048
N 0.981 0.126 0.481
N 0.663 0.386 0.082
N 0.775 0.953 0.664
N 0.249 0.145 0.951
N 0.633 0.783 0.538
N 0.406 0.078 0.940
N 0.019 0.296 0.277
N 0.109 0.002 0.140
N 0.771 0.067 0.634
N 0.597 0.815 0.832
N 0.641 0.054 0.215
N 0.739 0.724 0.836
N 0.004 0.172 0.292
N 0.835 0.680 0.216
F 0.978 0.555 0.956
F 0.971 0.480 0.506
F 0.578 0.741 0.995
F 0.721 0.400 0.390
F 0.178 0.665 0.573
F 0.202 0.700 0.870
F 0.441 0.709 0.143
F 0.589 0.135 0.403
F 0.754 0.316 0.892
F 0.530 0.472 0.796
F 0.552 0.458 0.240
F 0.479 0.348 0.493
F 0.370 0.460 0.945
F 0.544 0.171 0.790
F 0.602 0.979 0.066
F 0.223 0.465 0.159
F 0.132 0.422 0.846
F 0.293 0.008 0.726
F 0.887 0.890 0.974
F 0.332 0.389 0.372
Si has 4 N/F at 1.56–1.68 Å; Ge has 2 or 3 F at 1.71–1.77 Å; C has 0 to 2 N/F at 1.21–1.36 Å; C–C contacts of 1.21–1.44 Å; C–S contacts of 1.63–1.73 Å; C–Se contacts of 1.86–1.91 Å; N–N contacts of 1.10 Å; Se–C contacts of 1.86–1.91 Å.
By those neighbours, no two Si share an anion; no two Ge share an anion; the C polyhedra share corners with one another and form isolated groups; no two Se share an anion; no two S share an anion. All the bonds between cations and anions together form isolated groups.

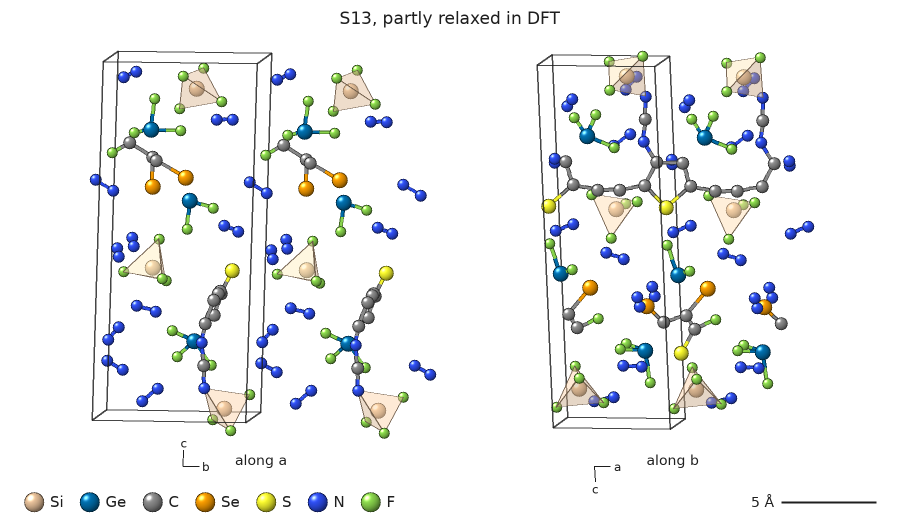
S13, partly relaxed in DFT, seen along a (left) and along b (right), with its conventional cell outlined. Polyhedra are drawn round Si.

Volume 17.42 Å³/atom. Energy +4.3 meV/atom above DFT's lowest, where the learned potential had +2.8 above its own lowest of these.
On the final k-mesh, 4×3×2, the largest force is 0.866 eV/Å.
The gap is 0.72 eV, and the smallest direct one 0.80 eV.
The valence top lies at k = (0.500, 0.000, 0.000) in the calculated cell's axes, and is 81% C p, 10% N p and 5% C d. Its inverse masses along x, y and z are 8.37, 0.00 and 0.00 per electron mass.
The conduction bottom lies at k = (0.000, 0.000, 0.000) in the calculated cell's axes, and is 59% C p, 11% S p, 11% F p and 11% Se p. Its inverse masses along x, y and z are 0.22, 0.06 and 0.00 per electron mass.
The relaxation and the bands in r²SCAN+rVV10 took 9127 s on 16 CPU cores (AMD EPYC), not counting earlier runs of it.
In our DFT code, on that code's own k-mesh, r²SCAN without rVV10 gives a gap of 1.32 eV and the hybrid with 38.1% exact exchange 3.45 eV. That share is 1/ε∞, with ε∞ = 2.62 from r²SCAN's linear response for F1-1, since this one's own ε∞ wasn't calculated. Adding the shift gives 2.85 eV.
The density of states per eV and atom, smeared by 0.1 eV, against the energy in eV from the valence top. An orbital's share counts only what lies in the atoms' spheres. Energies with no states are left out. Columns: total, C p, N p, F p, Se p.
-8.0: 0.47 0.06 0.01 0.22 0.00
-7.8: 0.40 0.02 0.01 0.23 0.01
-7.6: 0.34 0.02 0.05 0.16 0.00
-7.4: 0.59 0.04 0.20 0.17 0.00
-7.2: 0.82 0.05 0.23 0.31 0.00
-7.0: 0.76 0.03 0.23 0.29 0.00
-6.8: 0.90 0.03 0.23 0.36 0.01
-6.6: 1.00 0.03 0.30 0.37 0.01
-6.4: 1.07 0.02 0.37 0.37 0.01
-6.2: 0.95 0.02 0.31 0.36 0.00
-6.0: 1.12 0.03 0.31 0.50 0.00
-5.8: 0.87 0.03 0.27 0.33 0.01
-5.6: 0.55 0.03 0.12 0.25 0.01
-5.4: 0.83 0.02 0.11 0.49 0.01
-5.2: 1.10 0.03 0.19 0.60 0.01
-5.0: 0.90 0.05 0.17 0.44 0.02
-4.8: 0.71 0.03 0.16 0.33 0.01
-4.6: 0.53 0.04 0.10 0.25 0.00
-4.4: 0.19 0.01 0.02 0.12 0.00
-4.2: 0.25 0.03 0.01 0.14 0.00
-4.0: 0.26 0.05 0.01 0.09 0.01
-3.8: 0.09 0.02 0.00 0.03 0.01
-3.6: 0.04 0.01 0.01 0.00 0.00
-3.4: 0.22 0.02 0.01 0.03 0.05
-3.2: 0.22 0.02 0.03 0.02 0.03
-3.0: 0.07 0.02 0.01 0.00 0.00
-2.8: 0.17 0.05 0.02 0.00 0.02
-2.6: 0.24 0.03 0.02 0.01 0.04
-2.4: 0.27 0.04 0.05 0.02 0.01
-2.2: 0.02 0.00 0.01 0.00 0.00
-2.0: 0.01 0.00 0.00 0.00 0.00
-1.8: 0.08 0.02 0.01 0.00 0.00
-1.6: 0.10 0.02 0.01 0.00 0.02
-1.4: 0.13 0.02 0.01 0.00 0.03
-1.2: 0.02 0.00 0.00 0.00 0.00
-1.0: 0.07 0.02 0.01 0.00 0.00
-0.8: 0.01 0.01 0.00 0.00 0.00
0.0: 0.03 0.02 0.00 0.00 0.00
0.6: 0.03 0.01 0.00 0.00 0.00
0.8: 0.12 0.04 0.00 0.01 0.01
1.0: 0.01 0.00 0.00 0.00 0.00
1.2: 0.02 0.01 0.00 0.00 0.00
1.4: 0.02 0.01 0.00 0.00 0.00
2.0: 0.05 0.00 0.00 0.00 0.01
2.2: 0.17 0.03 0.01 0.01 0.03
2.4: 0.03 0.01 0.00 0.00 0.00
2.6: 0.12 0.00 0.05 0.00 0.00
2.8: 0.25 0.01 0.11 0.00 0.00
3.0: 0.35 0.02 0.14 0.01 0.01
3.2: 0.42 0.02 0.17 0.01 0.01
3.4: 0.50 0.03 0.20 0.01 0.01
3.6: 0.41 0.04 0.15 0.01 0.00
3.8: 0.69 0.06 0.29 0.01 0.00
4.0: 0.64 0.05 0.29 0.01 0.00
4.2: 0.41 0.03 0.19 0.01 0.00
4.4: 0.52 0.04 0.18 0.01 0.01
4.6: 0.17 0.02 0.04 0.01 0.00
4.8: 0.13 0.01 0.01 0.01 0.01
5.0: 0.12 0.01 0.00 0.01 0.01
5.2: 0.16 0.01 0.01 0.01 0.01
5.4: 0.13 0.00 0.01 0.01 0.00
5.6: 0.21 0.02 0.01 0.01 0.00
5.8: 0.31 0.04 0.02 0.02 0.01
6.0: 0.24 0.02 0.01 0.02 0.01
6.2: 0.17 0.01 0.01 0.01 0.00
6.4: 0.10 0.01 0.00 0.01 0.00
6.6: 0.20 0.01 0.01 0.01 0.00
6.8: 0.26 0.02 0.01 0.02 0.00
7.0: 0.27 0.02 0.01 0.02 0.00
7.2: 0.23 0.02 0.01 0.02 0.00
7.4: 0.28 0.03 0.01 0.02 0.00
7.6: 0.30 0.02 0.01 0.02 0.00
7.8: 0.33 0.01 0.01 0.02 0.00
8.0: 0.37 0.02 0.01 0.03 0.00
8.2: 0.39 0.02 0.01 0.03 0.00
8.4: 0.39 0.02 0.01 0.03 0.00
8.6: 0.40 0.01 0.01 0.03 0.00

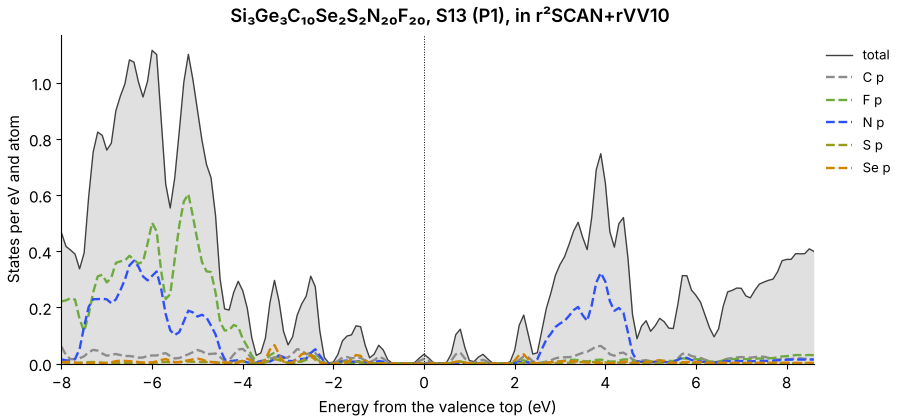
Density of states of S13, smeared by 0.1 eV. The gap on the k-mesh is 0.72 eV. The valence top has most weight on C p, and the conduction bottom on C p. No bands along a path were calculated for this cell of 60 atoms.

S15, an ordered state, has 60 atoms in the cell that was calculated.
Its relaxation, from the learned potential's structure, with the volume in Å³/atom, the pressure in GPa, the largest force in eV/Å and the energy in meV/atom above the last step's:
18.224 +0.51 0.704 +6.18
17.866 +0.69 0.706 +5.85
17.640 +0.23 0.230 +4.08
17.453 -0.14 0.166 +3.93
17.486 -0.09 0.055 +3.73
17.486 -0.04 0.081 +3.71
17.407 -0.03 0.038 +3.61
17.407 -0.02 0.869 +0.48
17.061 +0.19 0.850 +0.68
17.417 -0.04 0.109 +0.22
17.397 -0.03 0.086 +0.19
17.386 -0.07 0.060 +0.16
17.310 -0.01 0.096 +0.16
17.310 +0.02 0.889 +3.73
17.646 -0.10 0.873 +3.81
17.320 -0.01 0.211 +3.54
17.224 +0.05 0.149 +3.53
17.254 -0.01 0.075 +3.48
17.145 +0.07 0.086 +3.53
17.202 0.00 0.117 +3.47
17.246 -0.04 0.190 +3.43
17.243 -0.08 0.152 +3.41
17.088 -0.18 0.652 +3.68
17.160 +0.06 0.326 +3.41
17.243 -0.06 0.882 +0.29
16.900 +0.17 0.864 +0.52
17.290 +0.02 0.121 +0.03
17.437 -0.18 0.124 +0.04
17.341 -0.10 0.033 0.00
Relaxed:
P1; a 6.450, b 8.357, c 19.592, α 87.5, β 88.5, γ 80.5
Si 0.180 0.522 0.906
Si 0.526 0.323 0.421
Si 0.725 0.815 0.028
Ge 0.727 0.281 0.798
Ge 0.358 0.569 0.200
Ge 0.008 0.530 0.590
C 0.256 0.714 0.332
C 0.184 0.675 0.269
C 0.653 0.729 0.344
C 0.963 0.689 0.268
C 0.068 0.262 0.699
C 0.887 0.357 0.720
C 0.866 0.724 0.332
C 0.129 0.105 0.732
C 0.465 0.722 0.344
C 0.867 0.692 0.151
Se 0.759 0.553 0.679
Se 0.254 0.311 0.626
S 0.010 0.028 0.797
S 0.051 0.754 0.390
N 0.118 0.166 0.464
N 0.873 0.707 0.089
N 0.517 0.077 0.252
N 0.154 0.099 0.109
N 0.455 0.825 0.502
N 0.741 0.281 0.041
N 0.017 0.083 0.486
N 0.665 0.371 0.077
N 0.756 0.975 0.644
N 0.226 0.125 0.941
N 0.581 0.778 0.538
N 0.373 0.041 0.933
N 0.025 0.275 0.275
N 0.114 0.000 0.144
N 0.743 0.095 0.618
N 0.587 0.805 0.822
N 0.625 0.045 0.209
N 0.730 0.733 0.844
N 0.002 0.154 0.294
N 0.849 0.669 0.212
F 0.996 0.531 0.960
F 0.905 0.499 0.511
F 0.583 0.709 0.994
F 0.571 0.141 0.446
F 0.109 0.706 0.571
F 0.213 0.698 0.884
F 0.445 0.698 0.139
F 0.363 0.348 0.362
F 0.776 0.277 0.884
F 0.537 0.459 0.798
F 0.570 0.439 0.232
F 0.436 0.429 0.482
F 0.384 0.428 0.939
F 0.550 0.154 0.779
F 0.582 0.966 0.060
F 0.229 0.448 0.154
F 0.121 0.433 0.842
F 0.294 0.015 0.704
F 0.874 0.879 0.973
F 0.738 0.373 0.395
Si has 4 N/F at 1.56–1.68 Å; Ge has 2 or 3 F at 1.71–1.77 Å; C has 0 to 2 N/F at 1.21–1.36 Å; C–C contacts of 1.22–1.44 Å; C–S contacts of 1.63–1.73 Å; C–Se contacts of 1.86–1.92 Å; N–N contacts of 1.10 Å; Se–C contacts of 1.86–1.92 Å.
By those neighbours, no two Si share an anion; no two Ge share an anion; the C polyhedra share corners with one another and form isolated groups; no two Se share an anion; no two S share an anion. All the bonds between cations and anions together form isolated groups.

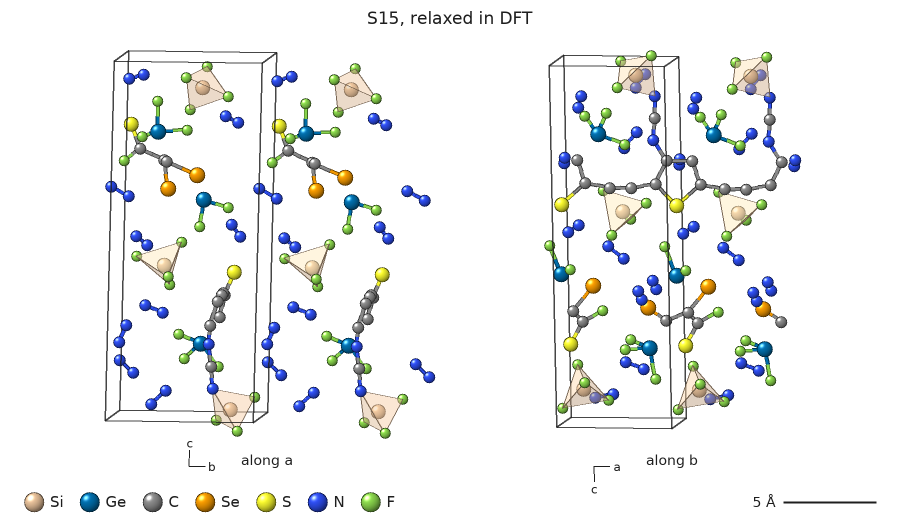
S15, relaxed in DFT, seen along a (left) and along b (right), with its conventional cell outlined. Polyhedra are drawn round Si.

Volume 17.34 Å³/atom. Energy +3.9 meV/atom above DFT's lowest, where the learned potential had +2.8 above its own lowest of these.
On the final k-mesh, 4×3×2, the largest force is 0.033 eV/Å.
The gap is 0.58 eV, and the smallest direct one 0.66 eV.
The valence top lies at k = (0.500, 0.333, 0.000) in the calculated cell's axes, and is 81% C p, 9% N p and 5% C d. Its inverse masses along x, y and z are 9.80, -0.01 and 0.00 per electron mass.
The conduction bottom lies at k = (0.000, 0.000, 0.000) in the calculated cell's axes, and is 60% C p, 11% F p, 11% S p and 10% Se p. Its inverse masses along x, y and z are 0.23, 0.16 and 0.00 per electron mass.
The relaxation and the bands in r²SCAN+rVV10 took 21889 s on 16 CPU cores (AMD EPYC), not counting earlier runs of it.
In our DFT code, on that code's own k-mesh, r²SCAN without rVV10 gives a gap of 1.24 eV and the hybrid with 38.1% exact exchange 3.32 eV. That share is 1/ε∞, with ε∞ = 2.62 from r²SCAN's linear response for F1-1, since this one's own ε∞ wasn't calculated. Adding the shift gives 2.66 eV.
The density of states per eV and atom, smeared by 0.1 eV, against the energy in eV from the valence top. An orbital's share counts only what lies in the atoms' spheres. Energies with no states are left out. Columns: total, C p, N p, F p, Se p.
-8.0: 0.42 0.02 0.01 0.23 0.01
-7.8: 0.36 0.01 0.01 0.21 0.00
-7.6: 0.36 0.03 0.07 0.15 0.00
-7.4: 0.72 0.05 0.20 0.26 0.00
-7.2: 0.76 0.03 0.20 0.31 0.00
-7.0: 0.77 0.03 0.25 0.26 0.01
-6.8: 0.99 0.03 0.30 0.36 0.01
-6.6: 1.11 0.03 0.35 0.41 0.01
-6.4: 1.02 0.02 0.36 0.35 0.00
-6.2: 0.96 0.03 0.27 0.42 0.00
-6.0: 1.09 0.03 0.29 0.50 0.01
-5.8: 0.68 0.04 0.21 0.23 0.01
-5.6: 0.62 0.02 0.14 0.31 0.01
-5.4: 1.07 0.03 0.16 0.62 0.01
-5.2: 1.01 0.04 0.19 0.51 0.01
-5.0: 0.83 0.04 0.17 0.40 0.01
-4.8: 0.66 0.04 0.13 0.34 0.01
-4.6: 0.36 0.02 0.08 0.16 0.00
-4.4: 0.20 0.01 0.01 0.12 0.00
-4.2: 0.28 0.05 0.01 0.12 0.01
-4.0: 0.20 0.04 0.01 0.06 0.02
-3.8: 0.02 0.01 0.00 0.00 0.00
-3.6: 0.13 0.02 0.01 0.02 0.02
-3.4: 0.26 0.02 0.01 0.03 0.05
-3.2: 0.11 0.02 0.02 0.01 0.01
-3.0: 0.08 0.03 0.01 0.00 0.00
-2.8: 0.23 0.05 0.02 0.01 0.03
-2.6: 0.31 0.04 0.03 0.02 0.03
-2.4: 0.12 0.02 0.03 0.01 0.00
-2.0: 0.02 0.01 0.00 0.00 0.00
-1.8: 0.11 0.03 0.01 0.00 0.01
-1.6: 0.13 0.02 0.01 0.00 0.03
-1.4: 0.06 0.01 0.01 0.00 0.01
-1.2: 0.02 0.01 0.00 0.00 0.00
-1.0: 0.06 0.02 0.01 0.00 0.00
0.0: 0.03 0.02 0.00 0.00 0.00
0.4: 0.01 0.00 0.00 0.00 0.00
0.6: 0.12 0.04 0.00 0.01 0.01
0.8: 0.04 0.01 0.00 0.00 0.00
1.0: 0.02 0.01 0.00 0.00 0.00
1.2: 0.02 0.01 0.00 0.00 0.00
1.8: 0.01 0.00 0.00 0.00 0.00
2.0: 0.15 0.02 0.01 0.01 0.03
2.2: 0.09 0.02 0.00 0.01 0.01
2.6: 0.14 0.01 0.05 0.00 0.00
2.8: 0.35 0.03 0.12 0.01 0.01
3.0: 0.30 0.02 0.10 0.01 0.01
3.2: 0.43 0.03 0.17 0.01 0.01
3.4: 0.56 0.04 0.25 0.01 0.00
3.6: 0.57 0.05 0.24 0.01 0.00
3.8: 0.69 0.07 0.29 0.01 0.00
4.0: 0.48 0.03 0.24 0.01 0.00
4.2: 0.46 0.03 0.18 0.01 0.00
4.4: 0.42 0.02 0.14 0.01 0.01
4.6: 0.12 0.01 0.02 0.01 0.00
4.8: 0.16 0.01 0.01 0.01 0.01
5.0: 0.17 0.01 0.01 0.01 0.01
5.2: 0.15 0.01 0.01 0.01 0.01
5.4: 0.09 0.00 0.00 0.01 0.00
5.6: 0.28 0.03 0.02 0.02 0.00
5.8: 0.29 0.04 0.02 0.02 0.01
6.0: 0.21 0.02 0.01 0.02 0.00
6.2: 0.13 0.01 0.00 0.01 0.00
6.4: 0.16 0.01 0.01 0.01 0.00
6.6: 0.25 0.02 0.01 0.01 0.00
6.8: 0.21 0.02 0.01 0.01 0.00
7.0: 0.24 0.02 0.01 0.02 0.00
7.2: 0.25 0.02 0.01 0.02 0.00
7.4: 0.31 0.02 0.01 0.02 0.00
7.6: 0.33 0.02 0.01 0.02 0.00
7.8: 0.35 0.02 0.01 0.03 0.00
8.0: 0.36 0.02 0.01 0.03 0.00
8.2: 0.40 0.02 0.01 0.03 0.00
8.4: 0.38 0.02 0.01 0.03 0.00
8.6: 0.40 0.02 0.02 0.03 0.00

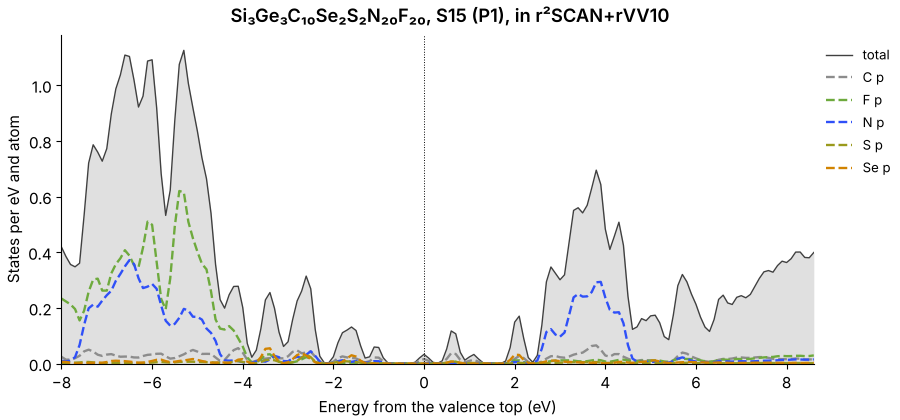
Density of states of S15, smeared by 0.1 eV. The gap on the k-mesh is 0.58 eV. The valence top has most weight on C p, and the conduction bottom on C p. No bands along a path were calculated for this cell of 60 atoms.

S19, an ordered state, has 60 atoms in the cell that was calculated.
Its relaxation, from the learned potential's structure, with the volume in Å³/atom, the pressure in GPa, the largest force in eV/Å and the energy in meV/atom above the last step's:
17.883 +0.52 0.678 +6.23
17.545 +0.71 0.704 +5.88
17.320 +0.36 0.329 +4.23
17.129 -0.03 0.104 +3.78
17.166 -0.12 0.107 +3.69
17.229 -0.12 0.117 +3.64
17.125 0.00 0.046 +3.56
17.062 -0.02 0.073 +3.53
17.007 -0.06 0.109 +3.51
17.035 -0.12 0.144 +3.48
16.957 -0.01 0.127 +3.48
16.979 -0.06 0.098 +3.45
16.938 -0.08 0.132 +3.45
16.884 -0.08 0.126 +3.45
16.938 -0.07 0.873 +0.27
16.613 +0.16 0.870 +0.50
16.972 +0.03 0.137 +0.03
17.102 -0.11 0.127 +0.04
17.037 -0.07 0.026 +0.01
16.977 -0.05 0.039 0.00
Relaxed:
P1; a 6.577, b 7.860, c 20.390, α 92.7, β 90.2, γ 104.6
Si 0.182 0.453 0.099
Si 0.576 0.700 0.561
Si 0.692 0.166 0.959
Ge 0.738 0.689 0.213
Ge 0.366 0.443 0.807
Ge 0.051 0.400 0.381
C 0.267 0.306 0.674
C 0.186 0.341 0.735
C 0.657 0.294 0.664
C 0.968 0.328 0.736
C 0.082 0.713 0.304
C 0.897 0.606 0.281
C 0.866 0.296 0.674
C 0.155 0.887 0.280
C 0.473 0.299 0.664
C 0.861 0.316 0.848
Se 0.772 0.379 0.307
Se 0.055 0.267 0.608
S 0.041 0.972 0.223
S 0.249 0.664 0.365
N 0.193 0.867 0.546
N 0.852 0.293 0.906
N 0.449 0.946 0.750
N 0.061 0.884 0.873
N 0.454 0.254 0.505
N 0.732 0.696 0.981
N 0.102 0.890 0.503
N 0.655 0.629 0.935
N 0.777 0.993 0.378
N 0.190 0.840 0.058
N 0.528 0.198 0.464
N 0.201 0.948 0.025
N 0.001 0.730 0.710
N 0.061 0.991 0.840
N 0.750 0.861 0.397
N 0.572 0.106 0.142
N 0.600 0.961 0.775
N 0.717 0.212 0.146
N 0.917 0.806 0.681
N 0.859 0.350 0.791
F 0.004 0.447 0.047
F 0.980 0.373 0.462
F 0.561 0.274 0.999
F 0.667 0.900 0.548
F 0.194 0.244 0.371
F 0.188 0.260 0.113
F 0.435 0.295 0.856
F 0.463 0.680 0.628
F 0.791 0.696 0.131
F 0.532 0.495 0.207
F 0.592 0.586 0.783
F 0.418 0.615 0.503
F 0.397 0.554 0.072
F 0.579 0.825 0.238
F 0.537 0.004 0.922
F 0.250 0.568 0.858
F 0.132 0.546 0.165
F 0.331 0.982 0.308
F 0.826 0.091 0.008
F 0.758 0.605 0.559
Si has 4 N/F at 1.56–1.68 Å; Ge has 2 or 3 F at 1.71–1.77 Å; C has 0 to 2 N/F at 1.21–1.36 Å; C–Se contacts of 1.87–1.89 Å; C–C contacts of 1.22–1.45 Å; C–S contacts of 1.63–1.76 Å; N–N contacts of 1.10 Å; Se–C contacts of 1.87–1.89 Å.
By those neighbours, no two Si share an anion; no two Ge share an anion; the C polyhedra share corners with one another and form isolated groups; no two Se share an anion; no two S share an anion. All the bonds between cations and anions together form isolated groups.

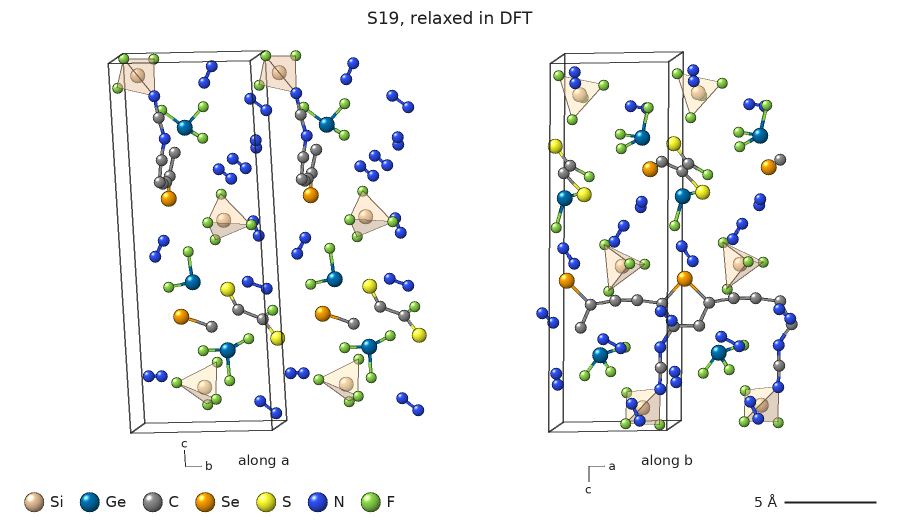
S19, relaxed in DFT, seen along a (left) and along b (right), with its conventional cell outlined. Polyhedra are drawn round Si.

Volume 16.98 Å³/atom. Energy +5.2 meV/atom above DFT's lowest, where the learned potential had +4.0 above its own lowest of these.
On the final k-mesh, 4×3×1, the largest force is 0.039 eV/Å.
The gap is 0.48 eV, and the smallest direct one 0.48 eV.
The valence top lies at k = (0.500, 0.000, 0.000) in the calculated cell's axes, and is 79% C p, 9% N p, 5% C d and 3% Se p. Its inverse masses along x, y and z are 10.34, 0.01 and 0.00 per electron mass.
The conduction bottom lies at k = (0.000, 0.000, 0.000) in the calculated cell's axes, and is 61% C p, 12% S p, 12% F p and 8% Se p. Its inverse masses along x, y and z are 0.09, 0.62 and 0.00 per electron mass.
The relaxation and the bands in r²SCAN+rVV10 took 16278 s on 16 CPU cores (AMD EPYC).
In our DFT code, on that code's own k-mesh, r²SCAN without rVV10 gives a gap of 1.12 eV and the hybrid with 38.1% exact exchange 3.20 eV. That share is 1/ε∞, with ε∞ = 2.62 from r²SCAN's linear response for F1-1, since this one's own ε∞ wasn't calculated. Adding the shift gives 2.55 eV.
The density of states per eV and atom, smeared by 0.1 eV, against the energy in eV from the valence top. An orbital's share counts only what lies in the atoms' spheres. Energies with no states are left out. Columns: total, C p, N p, F p.
-8.0: 0.45 0.03 0.02 0.23
-7.8: 0.48 0.00 0.08 0.25
-7.6: 0.61 0.01 0.17 0.25
-7.4: 0.70 0.02 0.19 0.29
-7.2: 0.69 0.04 0.16 0.27
-7.0: 0.69 0.05 0.18 0.24
-6.8: 0.87 0.03 0.29 0.28
-6.6: 1.05 0.03 0.33 0.38
-6.4: 1.03 0.03 0.29 0.44
-6.2: 1.14 0.03 0.30 0.53
-6.0: 1.02 0.04 0.34 0.35
-5.8: 0.56 0.02 0.20 0.18
-5.6: 0.73 0.03 0.15 0.35
-5.4: 1.07 0.05 0.13 0.60
-5.2: 0.94 0.05 0.16 0.48
-5.0: 0.77 0.03 0.12 0.43
-4.8: 0.60 0.02 0.12 0.32
-4.6: 0.48 0.03 0.13 0.19
-4.4: 0.21 0.01 0.02 0.13
-4.2: 0.21 0.05 0.01 0.07
-4.0: 0.14 0.04 0.01 0.03
-3.8: 0.12 0.01 0.00 0.02
-3.6: 0.24 0.02 0.01 0.03
-3.4: 0.06 0.01 0.00 0.01
-3.2: 0.16 0.01 0.02 0.01
-3.0: 0.16 0.03 0.02 0.01
-2.8: 0.12 0.03 0.02 0.01
-2.6: 0.22 0.03 0.03 0.02
-2.4: 0.16 0.04 0.04 0.00
-2.2: 0.04 0.01 0.01 0.00
-2.0: 0.01 0.00 0.00 0.00
-1.8: 0.14 0.03 0.01 0.00
-1.6: 0.14 0.03 0.01 0.00
-1.4: 0.04 0.01 0.01 0.00
-1.2: 0.02 0.01 0.00 0.00
-1.0: 0.07 0.02 0.01 0.00
-0.8: 0.01 0.00 0.00 0.00
0.0: 0.03 0.02 0.00 0.00
0.2: 0.01 0.00 0.00 0.00
0.4: 0.04 0.01 0.00 0.00
0.6: 0.11 0.03 0.00 0.01
0.8: 0.03 0.01 0.00 0.00
1.0: 0.03 0.01 0.00 0.00
1.8: 0.01 0.00 0.00 0.00
2.0: 0.16 0.03 0.01 0.01
2.2: 0.07 0.01 0.00 0.01
2.4: 0.01 0.00 0.01 0.00
2.6: 0.25 0.01 0.12 0.00
2.8: 0.44 0.03 0.19 0.01
3.0: 0.44 0.03 0.16 0.01
3.2: 0.46 0.03 0.15 0.02
3.4: 0.36 0.03 0.14 0.01
3.6: 0.51 0.05 0.19 0.01
3.8: 0.56 0.05 0.24 0.01
4.0: 0.37 0.03 0.18 0.01
4.2: 0.52 0.03 0.21 0.01
4.4: 0.50 0.03 0.19 0.02
4.6: 0.19 0.02 0.03 0.01
4.8: 0.09 0.00 0.00 0.01
5.0: 0.14 0.01 0.01 0.01
5.2: 0.16 0.01 0.01 0.01
5.4: 0.08 0.00 0.00 0.01
5.6: 0.26 0.03 0.02 0.01
5.8: 0.25 0.03 0.01 0.01
6.0: 0.22 0.02 0.01 0.02
6.2: 0.19 0.01 0.01 0.01
6.4: 0.19 0.01 0.01 0.01
6.6: 0.24 0.02 0.01 0.02
6.8: 0.24 0.02 0.01 0.02
7.0: 0.24 0.02 0.01 0.02
7.2: 0.23 0.02 0.01 0.02
7.4: 0.29 0.02 0.01 0.02
7.6: 0.28 0.02 0.01 0.02
7.8: 0.31 0.01 0.01 0.02
8.0: 0.37 0.02 0.01 0.03
8.2: 0.38 0.02 0.02 0.03
8.4: 0.40 0.02 0.02 0.03
8.6: 0.42 0.02 0.02 0.03

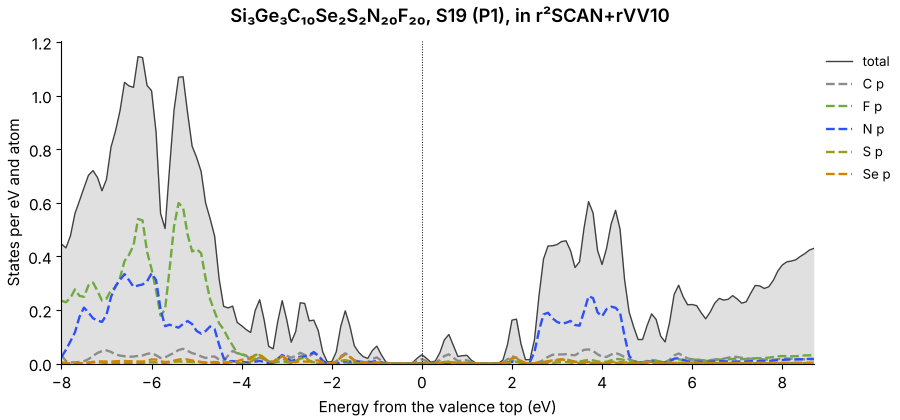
Density of states of S19, smeared by 0.1 eV. The gap on the k-mesh is 0.48 eV. The valence top has most weight on C p, and the conduction bottom on C p. No bands along a path were calculated for this cell of 60 atoms.

S2, an ordered state, has 60 atoms in the cell that was calculated.
Its relaxation, from the learned potential's structure, with the volume in Å³/atom, the pressure in GPa, the largest force in eV/Å and the energy in meV/atom above the last step's:
17.847 +0.51 0.719 +6.08
17.492 +0.71 0.719 +5.67
17.199 +0.26 0.230 +3.85
16.975 -0.08 0.128 +3.76
17.049 -0.10 0.092 +3.53
17.025 -0.01 0.085 +3.53
16.965 -0.04 0.028 +3.45
16.852 +0.03 0.052 +3.48
16.928 -0.09 0.033 +3.44
16.873 -0.02 0.035 +3.44
16.873 -0.01 0.877 +0.31
16.537 +0.22 0.853 +0.60
16.971 +0.04 0.118 +0.05
17.167 -0.12 0.211 +0.09
17.081 -0.14 0.027 +0.03
16.754 +0.08 0.366 +0.16
16.941 -0.02 0.067 +0.02
16.969 +1.30 0.032 -0.02
16.969 0.00 0.958 +3.68
16.631 +0.23 0.990 +3.92
17.011 -0.03 0.233 +3.45
17.010 -0.06 0.033 +3.42
16.958 -0.10 0.082 +3.43
16.670 +0.11 0.461 +3.73
16.902 +0.01 0.087 +3.43
16.922 +0.03 0.039 +3.43
17.285 -0.15 0.625 +3.82
17.016 -0.05 0.086 +3.42
16.988 -0.11 0.041 +3.40
16.988 -0.06 0.911 +0.27
16.650 +0.19 0.889 +0.43
16.947 +0.01 0.120 +0.02
17.014 -0.06 0.047 +0.01
16.991 -0.11 0.022 0.00
16.637 +0.11 0.647 +0.77
16.942 0.00 0.068 +0.01
16.957 -0.03 0.032 0.00
Relaxed:
P1; a 6.453, b 8.692, c 18.540, α 90.2, β 91.0, γ 101.9
Si 0.070 0.143 0.095
Si 0.551 0.358 0.581
Si 0.270 0.761 0.989
Ge 0.520 0.900 0.213
Ge 0.676 0.600 0.781
Ge 0.155 0.184 0.386
C 0.789 0.821 0.664
C 0.858 0.746 0.723
C 0.394 0.844 0.653
C 0.080 0.760 0.726
C 0.170 0.877 0.309
C 0.353 0.974 0.289
C 0.180 0.833 0.665
C 0.116 0.720 0.279
C 0.581 0.838 0.653
C 0.171 0.704 0.846
Se 0.458 0.180 0.318
Se 0.966 0.927 0.374
S 0.238 0.646 0.216
S 0.998 0.898 0.609
N 0.416 0.927 0.492
N 0.160 0.688 0.910
N 0.527 0.129 0.771
N 0.846 0.059 0.901
N 0.094 0.594 0.469
N 0.186 0.347 0.921
N 0.582 0.958 0.475
N 0.300 0.357 0.877
N 0.499 0.515 0.385
N 0.806 0.477 0.000
N 0.948 0.576 0.500
N 0.694 0.374 0.979
N 0.054 0.301 0.717
N 0.917 0.965 0.878
N 0.529 0.644 0.383
N 0.689 0.452 0.171
N 0.425 0.063 0.812
N 0.542 0.372 0.154
N 0.025 0.179 0.735
N 0.193 0.710 0.781
F 0.249 0.151 0.039
F 0.635 0.289 0.511
F 0.345 0.626 0.032
F 0.387 0.225 0.617
F 0.018 0.325 0.358
F 0.053 0.314 0.117
F 0.583 0.671 0.858
F 0.744 0.414 0.633
F 0.460 0.903 0.122
F 0.716 0.076 0.212
F 0.463 0.498 0.732
F 0.199 0.241 0.475
F 0.854 0.056 0.062
F 0.698 0.779 0.231
F 0.462 0.899 0.976
F 0.801 0.458 0.814
F 0.128 0.055 0.164
F 0.949 0.630 0.309
F 0.097 0.820 0.034
F 0.450 0.501 0.560
Si has 4 N/F at 1.56–1.68 Å; Ge has 2 or 3 F at 1.72–1.77 Å; C has 0 to 2 N/F at 1.20–1.37 Å; C–C contacts of 1.22–1.44 Å; C–S contacts of 1.63–1.74 Å; C–Se contacts of 1.86–1.91 Å; N–N contacts of 1.10 Å; Se–C contacts of 1.86–1.91 Å.
By those neighbours, no two Si share an anion; no two Ge share an anion; the C polyhedra share corners with one another and form isolated groups; no two Se share an anion; no two S share an anion. All the bonds between cations and anions together form isolated groups.

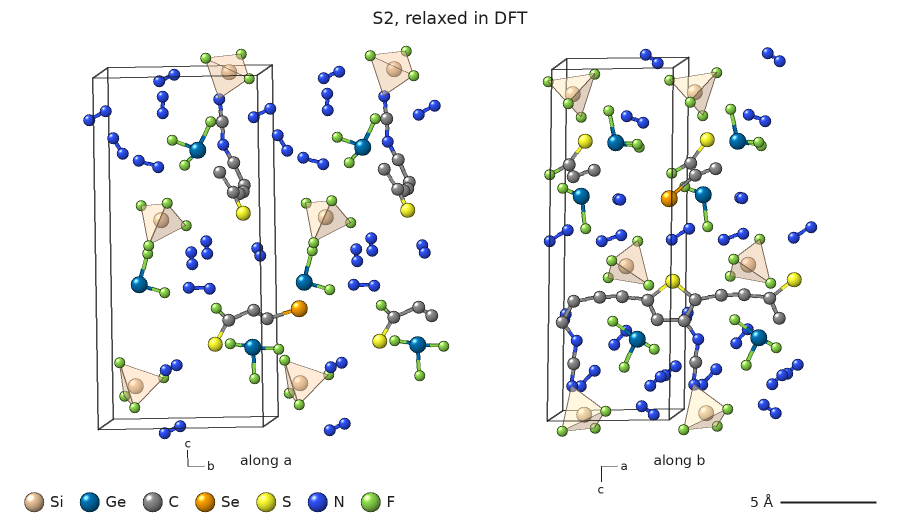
S2, relaxed in DFT, seen along a (left) and along b (right), with its conventional cell outlined. Polyhedra are drawn round Si.

Volume 16.96 Å³/atom. Energy +1.1 meV/atom above DFT's lowest, where the learned potential had +0.6 above its own lowest of these.
On the final k-mesh, 4×3×2, the largest force is 0.032 eV/Å.
The gap is 0.58 eV, and direct to within 0.005 eV.
The valence top lies at k = (0.500, 0.333, 0.000) in the calculated cell's axes, and is 82% C p, 9% N p and 5% C d. Its inverse masses along x, y and z are 9.93, 0.00 and 0.00 per electron mass.
The conduction bottom lies at k = (0.000, 0.000, 0.000) in the calculated cell's axes, and is 60% C p, 11% F p, 11% Se p and 11% S p. Its inverse masses along x, y and z are 0.03, 0.33 and 0.01 per electron mass.
The relaxation and the bands in r²SCAN+rVV10 took 17208 s on 16 CPU cores (AMD EPYC), not counting earlier runs of it.
In our DFT code, on that code's own k-mesh, r²SCAN without rVV10 gives a gap of 1.25 eV and the hybrid with 38.1% exact exchange 3.33 eV. That share is 1/ε∞, with ε∞ = 2.62 from r²SCAN's linear response for F1-1, since this one's own ε∞ wasn't calculated. Adding the shift gives 2.66 eV.
The bands nearest the valence top, in eV from it:
Γ: -3.06 -2.81 -2.78 -2.62 -2.60 -2.48 -1.52 -1.48 0.58 1.95 2.53 2.67 2.72 2.85 2.95 2.97
X: -3.06 -2.81 -2.78 -2.63 -2.60 -2.48 -1.52 -1.48 0.58 1.95 2.53 2.67 2.72 2.85 2.95 2.97
Y: -3.05 -2.81 -2.78 -2.62 -2.59 -2.48 -1.58 -1.49 0.65 2.06 2.50 2.65 2.73 2.81 2.91 2.99
Z: -3.29 -2.75 -2.65 -2.58 -2.39 -1.78 -1.57 0.00 0.58 1.07 2.09 2.48 2.55 2.67 2.88 2.90
R_2: -3.30 -2.75 -2.64 -2.59 -2.39 -1.79 -1.63 0.00 0.66 1.06 1.96 2.48 2.61 2.77 2.85 3.03
T_2: -3.30 -2.75 -2.64 -2.59 -2.39 -1.79 -1.63 0.00 0.66 1.06 1.96 2.48 2.61 2.77 2.85 3.03
U_2: -3.30 -2.75 -2.65 -2.58 -2.39 -1.78 -1.57 0.00 0.58 1.07 2.09 2.48 2.55 2.67 2.88 2.90
V_2: -3.05 -2.81 -2.78 -2.62 -2.59 -2.48 -1.58 -1.49 0.65 2.06 2.50 2.65 2.73 2.81 2.91 2.99
0.2 of the way from Γ to X: -3.06 -2.81 -2.78 -2.63 -2.60 -2.48 -1.52 -1.48 0.58 1.95 2.53 2.67 2.72 2.85 2.95 2.97
0.4 of the way from Γ to X: -3.06 -2.81 -2.78 -2.63 -2.60 -2.48 -1.52 -1.48 0.58 1.95 2.53 2.67 2.72 2.85 2.95 2.97
0.6 of the way from Γ to X: -3.06 -2.81 -2.78 -2.63 -2.60 -2.48 -1.52 -1.48 0.58 1.95 2.53 2.67 2.72 2.85 2.95 2.97
0.8 of the way from Γ to X: -3.06 -2.81 -2.78 -2.63 -2.60 -2.48 -1.52 -1.48 0.58 1.95 2.53 2.67 2.72 2.85 2.95 2.97
0.2 of the way from Y to Γ: -3.05 -2.81 -2.78 -2.62 -2.59 -2.48 -1.57 -1.49 0.64 2.04 2.51 2.65 2.72 2.82 2.91 2.98
0.4 of the way from Y to Γ: -3.06 -2.81 -2.78 -2.62 -2.59 -2.48 -1.56 -1.49 0.63 2.01 2.53 2.66 2.71 2.83 2.92 2.97
0.6 of the way from Y to Γ: -3.06 -2.81 -2.78 -2.62 -2.60 -2.48 -1.54 -1.48 0.61 1.98 2.54 2.67 2.71 2.84 2.94 2.96
0.8 of the way from Y to Γ: -3.06 -2.81 -2.78 -2.62 -2.60 -2.48 -1.52 -1.48 0.59 1.96 2.53 2.67 2.72 2.85 2.95 2.96
0.2 of the way from Γ to Z: -3.17 -2.86 -2.77 -2.60 -2.50 -2.31 -1.52 -1.45 0.58 1.97 2.53 2.64 2.71 2.75 2.93 2.97
0.4 of the way from Γ to Z: -3.26 -2.84 -2.73 -2.60 -2.48 -1.97 -1.53 -1.26 0.58 2.01 2.31 2.54 2.65 2.73 2.89 2.96
0.6 of the way from Γ to Z: -3.29 -2.79 -2.69 -2.60 -2.45 -1.82 -1.55 -0.82 0.58 1.85 2.05 2.53 2.59 2.72 2.87 2.94
0.8 of the way from Γ to Z: -3.29 -2.76 -2.66 -2.59 -2.41 -1.79 -1.57 -0.30 0.58 1.36 2.08 2.51 2.55 2.69 2.87 2.91
0.2 of the way from R_2 to Γ: -3.30 -2.76 -2.65 -2.59 -2.41 -1.79 -1.62 -0.30 0.65 1.35 1.96 2.51 2.61 2.78 2.86 3.02
0.4 of the way from R_2 to Γ: -3.29 -2.79 -2.69 -2.60 -2.45 -1.83 -1.59 -0.82 0.63 1.85 1.96 2.54 2.62 2.78 2.90 2.99
0.6 of the way from R_2 to Γ: -3.27 -2.84 -2.73 -2.60 -2.48 -1.97 -1.55 -1.26 0.61 1.96 2.32 2.55 2.66 2.76 2.94 2.97
0.8 of the way from R_2 to Γ: -3.17 -2.86 -2.77 -2.60 -2.50 -2.31 -1.53 -1.45 0.59 1.95 2.53 2.64 2.71 2.76 2.94 2.97
0.2 of the way from Γ to T_2: -3.17 -2.86 -2.77 -2.60 -2.50 -2.31 -1.53 -1.45 0.59 1.95 2.53 2.64 2.71 2.76 2.94 2.97
0.4 of the way from Γ to T_2: -3.27 -2.84 -2.73 -2.60 -2.48 -1.97 -1.55 -1.26 0.61 1.96 2.32 2.54 2.66 2.76 2.94 2.97
0.6 of the way from Γ to T_2: -3.29 -2.79 -2.69 -2.60 -2.45 -1.83 -1.59 -0.82 0.63 1.85 1.96 2.54 2.62 2.78 2.91 2.99
0.8 of the way from Γ to T_2: -3.30 -2.76 -2.65 -2.59 -2.41 -1.79 -1.62 -0.30 0.65 1.35 1.96 2.51 2.61 2.78 2.87 3.02
0.2 of the way from U_2 to Γ: -3.29 -2.76 -2.66 -2.59 -2.41 -1.79 -1.57 -0.30 0.58 1.36 2.08 2.51 2.55 2.69 2.87 2.91
0.4 of the way from U_2 to Γ: -3.29 -2.79 -2.69 -2.60 -2.45 -1.82 -1.55 -0.82 0.58 1.85 2.05 2.53 2.59 2.72 2.87 2.94
0.6 of the way from U_2 to Γ: -3.26 -2.84 -2.73 -2.60 -2.48 -1.97 -1.53 -1.26 0.58 2.01 2.31 2.54 2.65 2.73 2.89 2.96
0.8 of the way from U_2 to Γ: -3.17 -2.86 -2.77 -2.60 -2.50 -2.31 -1.52 -1.45 0.58 1.97 2.53 2.64 2.70 2.75 2.93 2.97
0.2 of the way from Γ to V_2: -3.06 -2.81 -2.78 -2.62 -2.60 -2.48 -1.52 -1.48 0.59 1.96 2.53 2.67 2.72 2.85 2.95 2.96
0.4 of the way from Γ to V_2: -3.06 -2.81 -2.78 -2.63 -2.60 -2.48 -1.54 -1.48 0.61 1.98 2.54 2.67 2.71 2.84 2.93 2.96
0.6 of the way from Γ to V_2: -3.06 -2.81 -2.78 -2.62 -2.59 -2.48 -1.56 -1.48 0.63 2.01 2.53 2.66 2.72 2.83 2.92 2.97
0.8 of the way from Γ to V_2: -3.05 -2.81 -2.78 -2.62 -2.59 -2.48 -1.57 -1.49 0.64 2.04 2.51 2.65 2.72 2.81 2.91 2.99
The density of states per eV and atom, smeared by 0.1 eV, against the energy in eV from the valence top. An orbital's share counts only what lies in the atoms' spheres. Energies with no states are left out. Columns: total, C p, N p, F p, Se p.
-8.0: 0.43 0.02 0.01 0.25 0.01
-7.8: 0.35 0.01 0.02 0.21 0.00
-7.6: 0.49 0.03 0.17 0.13 0.00
-7.4: 0.57 0.04 0.21 0.14 0.00
-7.2: 0.63 0.04 0.16 0.24 0.00
-7.0: 0.94 0.03 0.21 0.41 0.01
-6.8: 0.95 0.02 0.27 0.38 0.01
-6.6: 1.00 0.02 0.31 0.37 0.01
-6.4: 0.99 0.02 0.32 0.37 0.00
-6.2: 1.04 0.03 0.38 0.35 0.00
-6.0: 1.00 0.03 0.32 0.40 0.01
-5.8: 0.89 0.04 0.16 0.47 0.01
-5.6: 0.69 0.02 0.11 0.38 0.01
-5.4: 0.88 0.03 0.11 0.52 0.01
-5.2: 1.11 0.04 0.17 0.63 0.01
-5.0: 0.87 0.04 0.20 0.41 0.01
-4.8: 0.72 0.04 0.20 0.30 0.01
-4.6: 0.32 0.02 0.07 0.15 0.01
-4.4: 0.22 0.02 0.01 0.14 0.00
-4.2: 0.24 0.05 0.01 0.07 0.01
-4.0: 0.15 0.03 0.00 0.04 0.01
-3.8: 0.02 0.00 0.00 0.00 0.00
-3.6: 0.10 0.01 0.01 0.01 0.01
-3.4: 0.28 0.02 0.02 0.03 0.06
-3.2: 0.12 0.02 0.02 0.01 0.01
-3.0: 0.05 0.02 0.00 0.00 0.00
-2.8: 0.24 0.05 0.02 0.01 0.03
-2.6: 0.31 0.04 0.02 0.02 0.04
-2.4: 0.13 0.03 0.04 0.00 0.00
-2.2: 0.01 0.00 0.00 0.00 0.00
-2.0: 0.03 0.01 0.00 0.00 0.00
-1.8: 0.10 0.02 0.01 0.00 0.00
-1.6: 0.15 0.02 0.01 0.00 0.04
-1.4: 0.06 0.01 0.01 0.00 0.01
-1.2: 0.03 0.01 0.00 0.00 0.00
-1.0: 0.05 0.02 0.01 0.00 0.00
0.0: 0.03 0.02 0.00 0.00 0.00
0.4: 0.01 0.00 0.00 0.00 0.00
0.6: 0.13 0.04 0.00 0.01 0.01
0.8: 0.03 0.01 0.00 0.00 0.00
1.0: 0.03 0.01 0.00 0.00 0.00
1.2: 0.01 0.01 0.00 0.00 0.00
1.8: 0.02 0.00 0.00 0.00 0.00
2.0: 0.16 0.02 0.01 0.01 0.03
2.2: 0.07 0.02 0.00 0.00 0.01
2.4: 0.08 0.00 0.03 0.00 0.00
2.6: 0.28 0.01 0.12 0.00 0.01
2.8: 0.29 0.02 0.11 0.01 0.01
3.0: 0.25 0.02 0.08 0.01 0.01
3.2: 0.39 0.02 0.14 0.01 0.01
3.4: 0.46 0.04 0.17 0.01 0.00
3.6: 0.55 0.05 0.22 0.01 0.00
3.8: 0.65 0.06 0.28 0.01 0.00
4.0: 0.48 0.03 0.23 0.01 0.00
4.2: 0.45 0.03 0.22 0.01 0.00
4.4: 0.40 0.02 0.15 0.01 0.01
4.6: 0.22 0.02 0.05 0.01 0.00
4.8: 0.15 0.01 0.01 0.01 0.01
5.0: 0.09 0.01 0.00 0.00 0.01
5.2: 0.17 0.01 0.01 0.01 0.01
5.4: 0.15 0.01 0.01 0.01 0.01
5.6: 0.21 0.02 0.02 0.01 0.00
5.8: 0.27 0.03 0.02 0.02 0.00
6.0: 0.27 0.02 0.01 0.02 0.01
6.2: 0.08 0.01 0.00 0.00 0.00
6.4: 0.17 0.01 0.01 0.01 0.00
6.6: 0.25 0.01 0.01 0.02 0.00
6.8: 0.25 0.02 0.01 0.02 0.00
7.0: 0.31 0.03 0.01 0.02 0.00
7.2: 0.25 0.02 0.01 0.01 0.00
7.4: 0.25 0.02 0.01 0.01 0.00
7.6: 0.27 0.02 0.01 0.02 0.00
7.8: 0.26 0.01 0.01 0.02 0.00
8.0: 0.36 0.02 0.01 0.03 0.00
8.2: 0.40 0.02 0.01 0.03 0.00
8.4: 0.39 0.02 0.01 0.03 0.00
8.6: 0.39 0.01 0.01 0.03 0.00
8.8: 0.41 0.01 0.01 0.04 0.00
9.0: 0.38 0.01 0.01 0.03 0.00
9.2: 0.37 0.01 0.01 0.03 0.00
9.4: 0.38 0.01 0.01 0.03 0.00
9.6: 0.43 0.01 0.02 0.03 0.00
9.8: 0.44 0.01 0.02 0.03 0.00
10.0: 0.44 0.01 0.02 0.03 0.00
10.2: 0.46 0.01 0.02 0.03 0.00
10.4: 0.48 0.01 0.02 0.02 0.00
10.6: 0.42 0.01 0.02 0.02 0.00
10.8: 0.41 0.01 0.02 0.02 0.00
11.0: 0.40 0.02 0.02 0.02 0.00
11.2: 0.41 0.02 0.02 0.02 0.00
11.4: 0.45 0.02 0.02 0.02 0.00
11.6: 0.48 0.02 0.02 0.02 0.00
11.8: 0.43 0.02 0.02 0.01 0.00
12.0: 0.47 0.02 0.02 0.02 0.00
12.2: 0.50 0.02 0.02 0.02 0.00
12.4: 0.48 0.02 0.02 0.02 0.00
12.6: 0.44 0.02 0.02 0.01 0.00
12.8: 0.44 0.02 0.02 0.01 0.00
13.0: 0.45 0.02 0.02 0.01 0.00
13.2: 0.40 0.02 0.01 0.01 0.00
13.4: 0.39 0.02 0.01 0.01 0.00

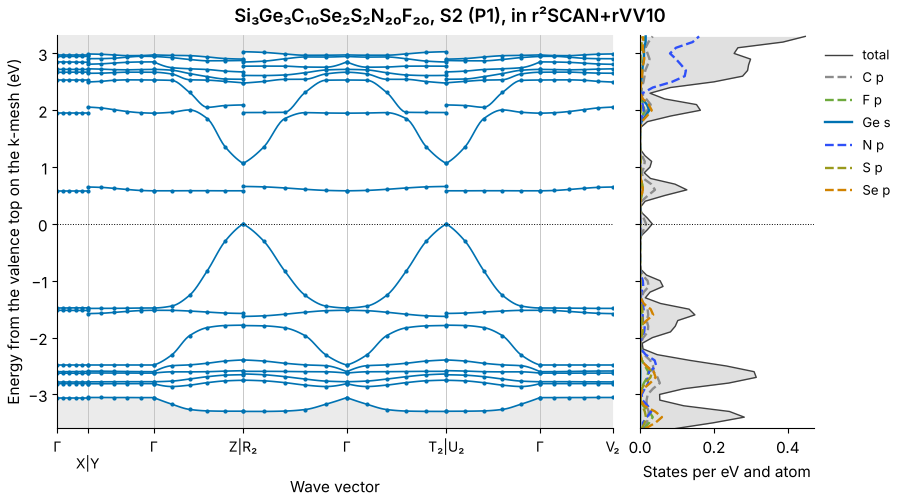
Bands and density of states of S2, in its cell of 60 atoms. The gap is 0.58 eV and direct to within 0.005 eV. The valence top lies at k = (0.50, 0.33, 0.00) in the calculated cell's axes with most weight on C p, and the conduction bottom at Γ with most on C p. Dots are calculated levels and lines join them in order of energy; only 16 bands round the valence top were kept, and any others lie in the grey areas.

S22, an ordered state, has 60 atoms in the cell that was calculated.
Relaxed:
P1; a 6.431, b 8.802, c 18.562, α 90.7, β 94.1, γ 92.0
Si 0.931 0.545 0.099
Si 0.500 0.390 0.519
Si 0.473 0.857 0.979
Ge 0.467 0.256 0.211
Ge 0.853 0.543 0.820
Ge 0.925 0.587 0.377
C 0.885 0.655 0.674
C 0.985 0.634 0.742
C 0.481 0.665 0.659
C 0.204 0.646 0.742
C 0.240 0.233 0.273
C 0.159 0.353 0.313
C 0.272 0.663 0.672
C 0.151 0.093 0.268
C 0.671 0.659 0.660
C 0.338 0.686 0.863
Se 0.263 0.550 0.316
Se 0.928 0.313 0.367
S 0.050 0.935 0.259
S 0.063 0.678 0.609
N 0.224 0.996 0.517
N 0.347 0.722 0.926
N 0.545 0.048 0.721
N 0.948 0.073 0.848
N 0.713 0.056 0.544
N 0.367 0.297 0.960
N 0.189 0.031 0.461
N 0.496 0.365 0.939
N 0.504 0.880 0.363
N 0.929 0.077 0.082
N 0.729 0.933 0.548
N 0.902 0.167 0.042
N 0.030 0.278 0.692
N 0.059 0.017 0.885
N 0.642 0.956 0.374
N 0.501 0.794 0.182
N 0.444 0.004 0.761
N 0.404 0.703 0.154
N 0.038 0.159 0.674
N 0.341 0.641 0.801
F 0.054 0.575 0.031
F 0.698 0.576 0.426
F 0.660 0.788 0.025
F 0.493 0.293 0.447
F 0.808 0.676 0.302
F 0.927 0.694 0.145
F 0.762 0.667 0.882
F 0.384 0.297 0.576
F 0.392 0.230 0.121
F 0.605 0.426 0.219
F 0.656 0.416 0.791
F 0.732 0.417 0.549
F 0.705 0.485 0.076
F 0.648 0.120 0.228
F 0.564 0.991 0.935
F 0.024 0.437 0.871
F 0.044 0.422 0.146
F 0.042 0.729 0.434
F 0.321 0.922 0.033
F 0.377 0.538 0.506
Si has 4 N/F at 1.56–1.68 Å; Ge has 3 F at 1.71–1.77 Å; C has 0 to 2 N at 1.21–1.37 Å; C–C contacts of 1.22–1.42 Å; C–S contacts of 1.52–1.73 Å; C–Se contacts of 1.83–1.88 Å; N–N contacts of 1.10 Å; Se–C contacts of 1.83–1.88 Å.
By those neighbours, no two Si share an anion; no two Ge share an anion; the C polyhedra share corners with one another and form isolated groups; no two Se share an anion; no two S share an anion. All the bonds between cations and anions together form isolated groups.
Volume 17.45 Å³/atom. Energy +8.3 meV/atom above DFT's lowest, where the learned potential had +4.9 above its own lowest of these.
On the final k-mesh, 4×3×2, the largest force is 0.014 eV/Å.
The gap is 0.41 eV, and direct.
The valence top lies at k = (0.500, 0.333, 0.000) in the calculated cell's axes, and is 83% C p, 8% N p and 5% C d. Its inverse masses along x, y and z are 9.68, 0.01 and 0.00 per electron mass.
The conduction bottom lies at k = (0.500, 0.333, 0.000) in the calculated cell's axes, and is 41% C p, 19% S p, 9% Ge s, 8% Se p and 8% F p. Its inverse masses along x, y and z are 0.10, 0.32 and 0.00 per electron mass.
The relaxation and the bands in r²SCAN+rVV10 took 18359 s on 16 CPU cores (AMD EPYC), not counting earlier runs of it.
In our DFT code, on that code's own k-mesh, r²SCAN without rVV10 gives a gap of 1.07 eV and the hybrid with 38.1% exact exchange 3.32 eV. That share is 1/ε∞, with ε∞ = 2.62 from r²SCAN's linear response for F1-1, since this one's own ε∞ wasn't calculated. Adding the shift gives 2.66 eV.

S30, an ordered state, has 60 atoms in the cell that was calculated.
Relaxed:
P1; a 6.431, b 8.718, c 18.965, α 99.4, β 91.8, γ 91.8
Si 0.818 0.481 0.087
Si 0.303 0.447 0.514
Si 0.243 0.800 0.992
Ge 0.294 0.225 0.220
Ge 0.634 0.576 0.798
Ge 0.770 0.573 0.366
C 0.686 0.715 0.670
C 0.777 0.678 0.732
C 0.285 0.732 0.658
C 0.996 0.692 0.734
C 0.937 0.230 0.307
C 0.093 0.324 0.284
C 0.074 0.728 0.670
C 0.915 0.076 0.282
C 0.473 0.724 0.657
C 0.115 0.693 0.854
Se 0.124 0.532 0.311
Se 0.728 0.303 0.373
S 0.885 0.904 0.254
S 0.873 0.756 0.611
N 0.015 0.047 0.516
N 0.117 0.703 0.919
N 0.479 0.071 0.764
N 0.814 0.121 0.901
N 0.490 0.134 0.559
N 0.274 0.298 0.937
N 0.989 0.055 0.460
N 0.363 0.378 0.909
N 0.346 0.882 0.368
N 0.662 0.052 0.111
N 0.544 0.039 0.586
N 0.750 0.051 0.062
N 0.905 0.291 0.695
N 0.872 0.012 0.873
N 0.482 0.946 0.397
N 0.387 0.746 0.181
N 0.352 0.032 0.795
N 0.275 0.651 0.160
N 0.002 0.189 0.696
N 0.125 0.674 0.790
F 0.968 0.490 0.024
F 0.173 0.385 0.572
F 0.427 0.705 0.017
F 0.282 0.323 0.444
F 0.665 0.640 0.291
F 0.786 0.648 0.129
F 0.539 0.700 0.869
F 0.537 0.467 0.539
F 0.191 0.132 0.139
F 0.486 0.353 0.201
F 0.438 0.450 0.759
F 0.539 0.592 0.415
F 0.604 0.404 0.057
F 0.415 0.080 0.254
F 0.334 0.963 0.980
F 0.794 0.461 0.839
F 0.917 0.380 0.140
F 0.887 0.737 0.419
F 0.087 0.826 0.054
F 0.207 0.602 0.500
Si has 4 N/F at 1.56–1.67 Å; Ge has 3 F at 1.71–1.78 Å; C has 0 to 2 N at 1.21–1.36 Å; C–C contacts of 1.22–1.41 Å; C–S contacts of 1.51–1.73 Å; C–Se contacts of 1.81–1.91 Å; N–N contacts of 1.10 Å; Se–C contacts of 1.81–1.91 Å.
By those neighbours, no two Si share an anion; no two Ge share an anion; the C polyhedra share corners with one another and form isolated groups; no two Se share an anion; no two S share an anion. All the bonds between cations and anions together form isolated groups.
Volume 17.46 Å³/atom. Energy +7.6 meV/atom above DFT's lowest, where the learned potential had +5.6 above its own lowest of these.
On the final k-mesh, 4×3×2, the largest force is 0.016 eV/Å.
The gap is 0.24 eV, and direct.
The valence top lies at k = (0.500, 0.000, 0.000) in the calculated cell's axes, and is 82% C p, 9% N p and 5% C d. Its inverse masses along x, y and z are 9.52, 0.00 and 0.00 per electron mass.
The conduction bottom lies at k = (0.500, 0.000, 0.000) in the calculated cell's axes, and is 55% C p, 22% Se p, 10% S p and 3% F p. Its inverse masses along x, y and z are 0.15, 1.42 and 0.00 per electron mass.
The relaxation and the bands in r²SCAN+rVV10 took 18481 s on 16 CPU cores (AMD EPYC), not counting earlier runs of it.
In our DFT code, on that code's own k-mesh, r²SCAN without rVV10 gives a gap of 0.92 eV and the hybrid with 38.1% exact exchange 2.88 eV. That share is 1/ε∞, with ε∞ = 2.62 from r²SCAN's linear response for F1-1, since this one's own ε∞ wasn't calculated. Adding the shift gives 2.20 eV.

S31, an ordered state, has 60 atoms in the cell that was calculated.
The relaxation didn't finish. Its last structure:
P1; a 6.434, b 8.774, c 18.696, α 91.8, β 94.2, γ 91.3
Si 0.965 0.555 0.088
Si 0.493 0.396 0.514
Si 0.462 0.865 0.978
Ge 0.459 0.254 0.220
Ge 0.856 0.555 0.813
Ge 0.948 0.564 0.365
C 0.887 0.653 0.667
C 0.986 0.640 0.735
C 0.482 0.666 0.653
C 0.206 0.655 0.735
C 0.112 0.238 0.308
C 0.264 0.336 0.283
C 0.272 0.666 0.666
C 0.087 0.091 0.284
C 0.670 0.657 0.653
C 0.340 0.700 0.856
Se 0.295 0.537 0.308
Se 0.913 0.294 0.374
S 0.050 0.928 0.257
S 0.063 0.672 0.603
N 0.221 0.990 0.517
N 0.352 0.735 0.919
N 0.564 0.041 0.727
N 0.941 0.096 0.858
N 0.698 0.069 0.550
N 0.357 0.325 0.974
N 0.183 0.018 0.461
N 0.469 0.373 0.939
N 0.520 0.866 0.366
N 0.826 0.117 0.105
N 0.734 0.948 0.555
N 0.897 0.136 0.055
N 0.042 0.275 0.697
N 0.061 0.036 0.890
N 0.667 0.924 0.386
N 0.540 0.794 0.179
N 0.457 0.009 0.768
N 0.432 0.705 0.154
N 0.055 0.155 0.680
N 0.344 0.657 0.794
F 0.084 0.594 0.021
F 0.726 0.569 0.416
F 0.655 0.797 0.022
F 0.472 0.292 0.444
F 0.831 0.650 0.290
F 0.951 0.702 0.137
F 0.768 0.683 0.875
F 0.367 0.319 0.572
F 0.350 0.180 0.140
F 0.648 0.385 0.201
F 0.658 0.427 0.786
F 0.727 0.413 0.542
F 0.743 0.489 0.064
F 0.588 0.102 0.256
F 0.543 0.011 0.941
F 0.030 0.451 0.864
F 0.088 0.433 0.132
F 0.071 0.714 0.417
F 0.303 0.913 0.034
F 0.392 0.553 0.498
Si has 4 N/F at 1.56–1.67 Å; Ge has 3 F at 1.71–1.78 Å; C has 0 to 2 N at 1.21–1.37 Å; C–C contacts of 1.21–1.42 Å; C–S contacts of 1.51–1.73 Å; C–Se contacts of 1.81–1.91 Å; N–N contacts of 1.10 Å; Se–C contacts of 1.81–1.91 Å.
By those neighbours, no two Si share an anion; no two Ge share an anion; the C polyhedra share corners with one another and form isolated groups; no two Se share an anion; no two S share an anion. All the bonds between cations and anions together form isolated groups.
Volume 17.53 Å³/atom. Energy +7.9 meV/atom above DFT's lowest, where the learned potential had +5.7 above its own lowest of these.
On the final k-mesh, 4×3×2, the largest force is 0.838 eV/Å.
The gap is 0.37 eV, and direct to within 0.005 eV.
The valence top lies at k = (0.500, 0.333, 0.000) in the calculated cell's axes, and is 82% C p, 9% N p and 5% C d. Its inverse masses along x, y and z are 8.34, 0.00 and 0.00 per electron mass.
The conduction bottom lies at k = (0.500, 0.000, 0.000) in the calculated cell's axes, and is 55% C p, 22% Se p, 11% S p and 3% F p. Its inverse masses along x, y and z are 0.16, 1.36 and 0.00 per electron mass.
The relaxation and the bands in r²SCAN+rVV10 took 5884 s on 16 CPU cores (AMD EPYC), not counting earlier runs of it.
In our DFT code, on that code's own k-mesh, r²SCAN without rVV10 gives a gap of 0.99 eV and the hybrid with 38.1% exact exchange 2.97 eV. That share is 1/ε∞, with ε∞ = 2.62 from r²SCAN's linear response for F1-1, since this one's own ε∞ wasn't calculated. Adding the shift gives 2.35 eV.

S34, an ordered state, has 60 atoms in the cell that was calculated.
Relaxed:
P1; a 6.431, b 8.765, c 19.033, α 99.7, β 91.0, γ 92.9
Si 0.842 0.489 0.087
Si 0.324 0.440 0.512
Si 0.269 0.809 0.993
Ge 0.323 0.241 0.218
Ge 0.657 0.572 0.801
Ge 0.800 0.582 0.368
C 0.717 0.702 0.671
C 0.805 0.670 0.734
C 0.317 0.718 0.659
C 0.024 0.686 0.735
C 0.960 0.242 0.304
C 0.120 0.336 0.283
C 0.105 0.717 0.671
C 0.937 0.088 0.278
C 0.505 0.709 0.658
C 0.139 0.696 0.857
Se 0.155 0.543 0.312
Se 0.747 0.312 0.369
S 0.907 0.917 0.249
S 0.907 0.740 0.612
N 0.917 0.066 0.514
N 0.140 0.711 0.921
N 0.477 0.070 0.753
N 0.800 0.108 0.891
N 0.449 0.106 0.562
N 0.273 0.294 0.933
N 0.971 0.066 0.459
N 0.374 0.379 0.913
N 0.350 0.896 0.365
N 0.694 0.062 0.105
N 0.360 0.005 0.575
N 0.787 0.067 0.058
N 0.900 0.288 0.694
N 0.876 0.002 0.867
N 0.493 0.952 0.392
N 0.415 0.757 0.183
N 0.347 0.041 0.786
N 0.297 0.666 0.161
N 0.984 0.182 0.691
N 0.151 0.673 0.792
F 0.999 0.501 0.026
F 0.567 0.598 0.418
F 0.448 0.714 0.018
F 0.300 0.321 0.441
F 0.701 0.658 0.296
F 0.804 0.656 0.128
F 0.563 0.699 0.870
F 0.190 0.376 0.570
F 0.222 0.154 0.136
F 0.518 0.369 0.202
F 0.458 0.446 0.763
F 0.558 0.455 0.537
F 0.632 0.409 0.055
F 0.438 0.092 0.250
F 0.367 0.969 0.979
F 0.814 0.461 0.843
F 0.937 0.393 0.141
F 0.923 0.739 0.425
F 0.114 0.840 0.056
F 0.236 0.597 0.501
Si has 4 N/F at 1.56–1.67 Å; Ge has 3 F at 1.71–1.78 Å; C has 0 to 2 N at 1.21–1.36 Å; C–C contacts of 1.22–1.41 Å; C–S contacts of 1.51–1.73 Å; C–Se contacts of 1.81–1.91 Å; N–N contacts of 1.10 Å; Se–C contacts of 1.81–1.91 Å.
By those neighbours, no two Si share an anion; no two Ge share an anion; the C polyhedra share corners with one another and form isolated groups; no two Se share an anion; no two S share an anion. All the bonds between cations and anions together form isolated groups.
Volume 17.60 Å³/atom. Energy +8.1 meV/atom above DFT's lowest, where the learned potential had +6.0 above its own lowest of these.
On the final k-mesh, 4×3×2, the largest force is 0.040 eV/Å.
The gap is 0.26 eV, and direct to within 0.005 eV.
The valence top lies at k = (0.500, 0.333, 0.000) in the calculated cell's axes, and is 82% C p, 9% N p and 5% C d. Its inverse masses along x, y and z are 9.46, 0.01 and 0.00 per electron mass.
The conduction bottom lies at k = (0.500, 0.000, 0.000) in the calculated cell's axes, and is 55% C p, 22% Se p, 10% S p and 3% F p. Its inverse masses along x, y and z are 0.17, 1.30 and 0.00 per electron mass.
The relaxation and the bands in r²SCAN+rVV10 took 18252 s on 16 CPU cores (AMD EPYC), not counting earlier runs of it.
In our DFT code, on that code's own k-mesh, r²SCAN without rVV10 gives a gap of 0.93 eV and the hybrid with 38.1% exact exchange 2.89 eV. That share is 1/ε∞, with ε∞ = 2.62 from r²SCAN's linear response for F1-1, since this one's own ε∞ wasn't calculated. Adding the shift gives 2.21 eV.

S366, an ordered state, has 60 atoms in the cell that was calculated.
The relaxation didn't finish. Its last structure:
P1; a 6.420, b 7.405, c 20.287, α 92.4, β 97.7, γ 100.0
Si 0.823 0.334 0.052
Si 0.262 0.373 0.920
Si 0.454 0.697 0.133
Ge 0.967 0.860 0.558
Ge 0.399 0.057 0.372
Ge 0.887 0.056 0.386
C 0.398 0.057 0.570
C 0.507 0.898 0.568
C 0.760 0.158 0.577
C 0.513 0.383 0.604
C 0.270 0.590 0.562
C 0.131 0.249 0.573
C 0.297 0.413 0.580
C 0.559 0.211 0.581
C 0.185 0.073 0.569
C 0.823 0.667 0.824
Se 0.586 0.681 0.686
Se 0.636 0.939 0.924
S 0.044 0.615 0.506
S 0.905 0.822 0.942
N 0.658 0.480 0.649
N 0.054 0.014 0.203
N 0.012 0.119 0.169
N 0.724 0.636 0.770
N 0.501 0.523 0.381
N 0.527 0.258 0.223
N 0.043 0.562 0.275
N 0.253 0.919 0.769
N 0.665 0.203 0.778
N 0.130 0.479 0.747
N 0.145 0.989 0.794
N 0.147 0.347 0.723
N 0.686 0.128 0.732
N 0.525 0.551 0.436
N 0.895 0.591 0.247
N 0.541 0.123 0.201
N 0.445 0.723 0.578
N 0.932 0.278 0.577
N 0.723 0.964 0.571
N 0.940 0.689 0.879
F 0.920 0.481 0.111
F 0.330 0.200 0.953
F 0.272 0.783 0.093
F 0.029 0.315 0.883
F 0.723 0.436 0.993
F 0.674 0.794 0.115
F 0.006 0.246 0.028
F 0.273 0.533 0.974
F 0.630 0.914 0.346
F 0.415 0.439 0.869
F 0.645 0.185 0.073
F 0.424 0.488 0.108
F 0.014 0.783 0.640
F 0.441 0.714 0.208
F 0.121 0.192 0.432
F 0.891 0.192 0.318
F 0.030 0.897 0.353
F 0.858 0.910 0.458
F 0.708 0.190 0.423
F 0.390 0.920 0.442
Si has 4 F at 1.55–1.58 Å; Ge has 2 to 6 N/F at 1.74–2.12 Å (uncounted ones from 2.16); C has 0 to 2 N at 1.18–1.41 Å; Se has 0 or 2 N at 1.80–1.87 Å; S has 0 or 1 N at 1.63 Å; C–C contacts of 1.39–1.47 Å; C–S contacts of 1.76 Å; N–N contacts of 1.10 Å; Se–S contacts of 2.06 Å.
By those neighbours, no two Si share an anion; the Ge polyhedra share corners with one another and form isolated groups; the C polyhedra share corners with one another and form isolated groups; no two Se share an anion; no two S share an anion. All the bonds between cations and anions together form isolated groups.
Volume 15.65 Å³/atom. Energy +8.8 meV/atom above DFT's lowest, where the learned potential had +32.8 above its own lowest of these.
On the final k-mesh, 6×5×2, the largest force is 0.131 eV/Å.
It is a metal, with 0.080 states per eV and atom at the Fermi level, whose weight in the atoms' spheres is 34% Se p, 28% N p, 17% C p and 15% S p.
The relaxation and the bands in r²SCAN+rVV10 took 27538 s on 16 CPU cores (Intel(R) Xeon(R) Processor @ 2.80GHz), not counting earlier runs of it.

S4, an ordered state, has 60 atoms in the cell that was calculated.
Its relaxation, from the learned potential's structure, with the volume in Å³/atom, the pressure in GPa, the largest force in eV/Å and the energy in meV/atom above the last step's:
17.950 +0.51 0.700 +2.74
17.593 +0.71 0.711 +2.36
17.301 +0.06 0.279 +0.64
17.143 -0.16 0.198 +0.57
17.177 -0.03 0.107 +0.21
17.182 -0.02 0.070 +0.20
17.139 -0.05 0.040 +0.12
17.011 -0.01 0.091 +0.20
17.081 -0.03 0.036 +0.09
17.081 -0.04 0.862 -2.99
16.741 +0.21 0.845 -2.73
17.147 -0.03 0.123 -3.23
17.168 -0.05 0.067 -3.24
17.168 -0.01 1.041 +0.36
16.827 +0.21 1.063 +0.58
17.179 -0.01 0.258 +0.09
17.212 -0.08 0.114 +0.07
17.152 -0.08 0.134 +0.05
17.050 -0.02 0.107 +0.05
17.035 -0.03 0.059 +0.04
17.035 -0.06 0.035 +0.02
16.959 0.00 0.090 +0.05
17.010 0.00 0.083 +0.02
17.035 +0.01 0.078 0.00
The relaxation didn't finish. Its last structure:
P1; a 6.470, b 8.390, c 19.347, α 91.9, β 92.3, γ 102.9
Si 0.209 0.531 0.097
Si 0.559 0.595 0.573
Si 0.718 0.218 0.965
Ge 0.773 0.785 0.211
Ge 0.333 0.401 0.782
Ge 0.141 0.497 0.379
C 0.190 0.186 0.660
C 0.135 0.260 0.720
C 0.583 0.164 0.650
C 0.913 0.248 0.722
C 0.137 0.809 0.305
C 0.948 0.709 0.283
C 0.801 0.177 0.662
C 0.195 0.971 0.279
C 0.397 0.168 0.648
C 0.845 0.302 0.840
Se 0.834 0.498 0.311
Se 0.344 0.760 0.370
S 0.064 0.049 0.220
S 0.970 0.115 0.605
N 0.195 0.784 0.544
N 0.862 0.314 0.902
N 0.484 0.870 0.760
N 0.139 0.895 0.876
N 0.335 0.131 0.468
N 0.731 0.737 0.955
N 0.023 0.767 0.533
N 0.665 0.652 0.912
N 0.838 0.130 0.384
N 0.212 0.890 0.051
N 0.467 0.237 0.482
N 0.243 0.022 0.043
N 0.028 0.656 0.704
N 0.096 0.006 0.858
N 0.835 0.011 0.407
N 0.596 0.214 0.157
N 0.627 0.919 0.793
N 0.737 0.313 0.152
N 0.986 0.775 0.713
N 0.816 0.301 0.777
F 0.022 0.510 0.041
F 0.092 0.440 0.463
F 0.588 0.332 0.000
F 0.621 0.767 0.612
F 0.272 0.348 0.353
F 0.221 0.359 0.123
F 0.434 0.308 0.849
F 0.337 0.501 0.596
F 0.813 0.787 0.124
F 0.571 0.603 0.207
F 0.541 0.516 0.740
F 0.545 0.618 0.493
F 0.420 0.611 0.063
F 0.606 0.911 0.235
F 0.561 0.057 0.936
F 0.225 0.544 0.824
F 0.163 0.638 0.159
F 0.371 0.063 0.309
F 0.869 0.167 0.022
F 0.731 0.496 0.590
Si has 4 N/F at 1.56–1.69 Å; Ge has 2 or 3 F at 1.71–1.77 Å; C has 0 to 2 N/F at 1.21–1.37 Å; C–C contacts of 1.21–1.44 Å; C–S contacts of 1.63–1.73 Å; C–Se contacts of 1.86–1.91 Å; N–N contacts of 1.10 Å; Se–C contacts of 1.86–1.91 Å.
By those neighbours, no two Si share an anion; no two Ge share an anion; the C polyhedra share corners with one another and form isolated groups; no two Se share an anion; no two S share an anion. All the bonds between cations and anions together form isolated groups.

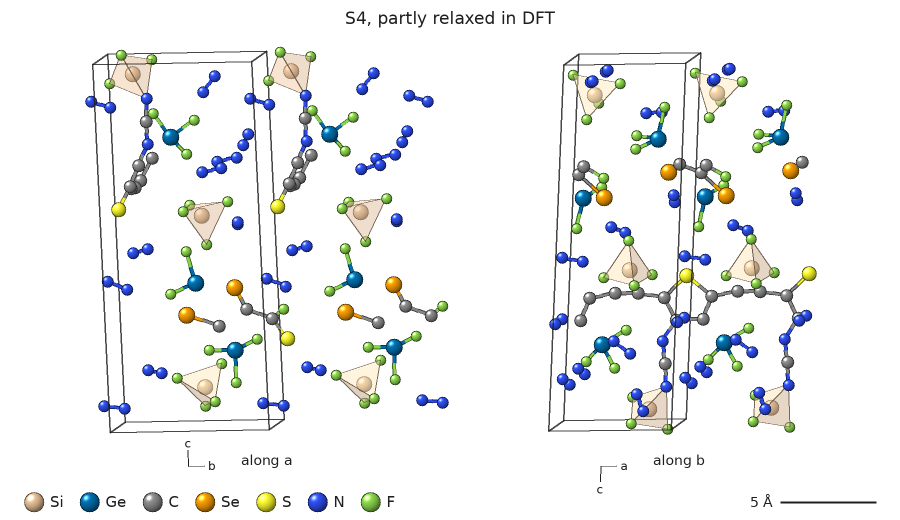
S4, partly relaxed in DFT, seen along a (left) and along b (right), with its conventional cell outlined. Polyhedra are drawn round Si.

Volume 17.03 Å³/atom. Energy +1.8 meV/atom above DFT's lowest, where the learned potential had +1.0 above its own lowest of these.
On the final k-mesh, 4×3×2, the largest force is 0.815 eV/Å.
The gap is 0.78 eV, and the smallest direct one 0.79 eV.
The valence top lies at k = (0.500, 0.333, 0.000) in the calculated cell's axes, and is 81% C p, 10% N p and 5% C d. Its inverse masses along x, y and z are 8.34, 0.00 and 0.00 per electron mass.
The conduction bottom lies at k = (0.000, 0.000, 0.000) in the calculated cell's axes, and is 60% C p, 11% F p, 10% S p and 10% Se p. Its inverse masses along x, y and z are 0.05, 0.45 and 0.00 per electron mass.
The relaxation and the bands in r²SCAN+rVV10 took 7197 s on 16 CPU cores (AMD EPYC), not counting earlier runs of it.
In our DFT code, on that code's own k-mesh, r²SCAN without rVV10 gives a gap of 1.38 eV and the hybrid with 38.1% exact exchange 3.51 eV. That share is 1/ε∞, with ε∞ = 2.62 from r²SCAN's linear response for F1-1, since this one's own ε∞ wasn't calculated. Adding the shift gives 2.91 eV.
The density of states per eV and atom, smeared by 0.1 eV, against the energy in eV from the valence top. An orbital's share counts only what lies in the atoms' spheres. Energies with no states are left out. Columns: total, C p, N p, F p, Se p.
-8.0: 0.36 0.06 0.01 0.14 0.01
-7.8: 0.44 0.02 0.01 0.25 0.01
-7.6: 0.50 0.02 0.04 0.27 0.00
-7.4: 0.61 0.04 0.25 0.13 0.00
-7.2: 0.69 0.04 0.21 0.24 0.00
-7.0: 0.67 0.03 0.17 0.28 0.00
-6.8: 0.78 0.03 0.18 0.33 0.01
-6.6: 0.83 0.03 0.24 0.30 0.01
-6.4: 1.14 0.03 0.39 0.38 0.01
-6.2: 0.95 0.02 0.31 0.36 0.00
-6.0: 1.03 0.03 0.32 0.43 0.00
-5.8: 1.17 0.03 0.33 0.51 0.01
-5.6: 0.66 0.04 0.17 0.25 0.02
-5.4: 0.69 0.02 0.09 0.41 0.00
-5.2: 1.00 0.03 0.14 0.57 0.01
-5.0: 1.06 0.04 0.16 0.60 0.01
-4.8: 0.75 0.04 0.18 0.33 0.01
-4.6: 0.67 0.04 0.17 0.29 0.01
-4.4: 0.22 0.02 0.03 0.12 0.00
-4.2: 0.28 0.03 0.01 0.16 0.00
-4.0: 0.21 0.05 0.01 0.07 0.01
-3.8: 0.14 0.03 0.00 0.04 0.02
-3.6: 0.03 0.01 0.01 0.00 0.00
-3.4: 0.10 0.01 0.01 0.01 0.02
-3.2: 0.31 0.03 0.03 0.04 0.06
-3.0: 0.10 0.02 0.01 0.01 0.01
-2.8: 0.13 0.05 0.02 0.00 0.00
-2.6: 0.18 0.03 0.02 0.01 0.03
-2.4: 0.35 0.04 0.05 0.02 0.04
-2.2: 0.06 0.01 0.01 0.01 0.00
-2.0: 0.01 0.00 0.00 0.00 0.00
-1.8: 0.08 0.02 0.01 0.00 0.00
-1.6: 0.06 0.01 0.01 0.00 0.00
-1.4: 0.15 0.02 0.01 0.00 0.03
-1.2: 0.05 0.01 0.00 0.00 0.01
-1.0: 0.07 0.02 0.01 0.00 0.00
-0.8: 0.01 0.01 0.00 0.00 0.00
0.0: 0.03 0.02 0.00 0.00 0.00
0.6: 0.01 0.00 0.00 0.00 0.00
0.8: 0.11 0.04 0.00 0.01 0.01
1.0: 0.04 0.01 0.00 0.00 0.00
1.2: 0.02 0.01 0.00 0.00 0.00
1.4: 0.02 0.01 0.00 0.00 0.00
2.0: 0.01 0.00 0.00 0.00 0.00
2.2: 0.15 0.03 0.01 0.01 0.02
2.4: 0.09 0.01 0.00 0.01 0.02
2.6: 0.04 0.00 0.02 0.00 0.00
2.8: 0.29 0.01 0.14 0.00 0.00
3.0: 0.39 0.02 0.17 0.01 0.01
3.2: 0.42 0.03 0.15 0.01 0.01
3.4: 0.41 0.03 0.13 0.02 0.01
3.6: 0.34 0.04 0.13 0.01 0.00
3.8: 0.61 0.05 0.26 0.01 0.00
4.0: 0.65 0.06 0.28 0.01 0.00
4.2: 0.54 0.04 0.26 0.01 0.00
4.4: 0.52 0.04 0.22 0.01 0.00
4.6: 0.25 0.02 0.06 0.01 0.01
4.8: 0.10 0.01 0.00 0.01 0.00
5.0: 0.16 0.01 0.01 0.01 0.01
5.2: 0.11 0.01 0.00 0.01 0.01
5.4: 0.09 0.00 0.00 0.01 0.01
5.6: 0.20 0.02 0.01 0.01 0.00
5.8: 0.28 0.03 0.02 0.02 0.00
6.0: 0.28 0.02 0.01 0.02 0.01
6.2: 0.19 0.02 0.01 0.01 0.00
6.4: 0.10 0.01 0.00 0.01 0.00
6.6: 0.14 0.01 0.01 0.01 0.00
6.8: 0.25 0.02 0.01 0.01 0.00
7.0: 0.28 0.03 0.01 0.02 0.00
7.2: 0.27 0.03 0.01 0.02 0.00
7.4: 0.22 0.02 0.01 0.01 0.00
7.6: 0.29 0.02 0.01 0.02 0.00
7.8: 0.29 0.02 0.01 0.02 0.00
8.0: 0.33 0.01 0.01 0.02 0.00
8.2: 0.37 0.02 0.01 0.03 0.00
8.4: 0.41 0.02 0.02 0.03 0.00
8.6: 0.41 0.01 0.02 0.04 0.00
8.8: 0.38 0.01 0.02 0.03 0.00

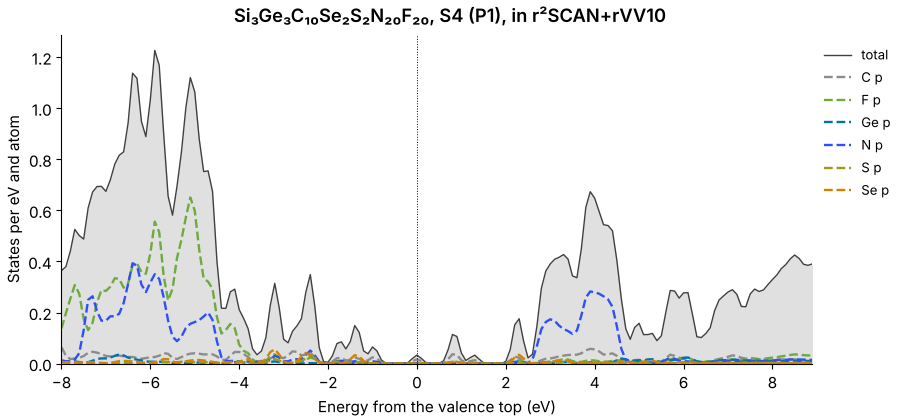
Density of states of S4, smeared by 0.1 eV. The gap on the k-mesh is 0.78 eV. The valence top has most weight on C p, and the conduction bottom on C p. No bands along a path were calculated for this cell of 60 atoms.

S448, an ordered state, has 60 atoms in the cell that was calculated.
The relaxation didn't finish. Its last structure:
P1; a 9.743, b 9.941, c 12.239, α 88.0, β 82.2, γ 62.5
Si 0.188 0.210 0.940
Si 0.939 0.903 0.643
Si 0.945 0.714 0.305
Ge 0.890 0.323 0.668
Ge 0.451 0.513 0.117
Ge 0.152 0.665 0.941
C 0.454 0.838 0.414
C 0.593 0.581 0.473
C 0.545 0.006 0.446
C 0.886 0.626 0.872
C 0.564 0.235 0.390
C 0.704 0.538 0.938
C 0.337 0.671 0.413
C 0.533 0.140 0.466
C 0.784 0.575 0.851
C 0.464 0.697 0.430
Se 0.422 0.222 0.613
Se 0.186 0.388 0.556
S 0.745 0.568 0.716
S 0.077 0.243 0.526
N 0.803 0.435 0.219
N 0.533 0.912 0.135
N 0.394 0.874 0.707
N 0.116 0.970 0.222
N 0.303 0.233 0.270
N 0.545 0.290 0.885
N 0.595 0.170 0.858
N 0.222 0.335 0.233
N 0.901 0.354 0.259
N 0.591 0.867 0.052
N 0.152 0.022 0.151
N 0.301 0.867 0.670
N 0.696 0.486 0.510
N 0.562 0.876 0.442
N 0.967 0.679 0.889
N 0.578 0.323 0.332
N 0.638 0.502 0.010
N 0.230 0.653 0.403
N 0.780 0.050 0.153
N 0.756 0.139 0.092
F 0.763 0.952 0.637
F 0.805 0.739 0.243
F 0.974 0.578 0.382
F 0.316 0.183 0.015
F 0.028 0.726 0.633
F 0.022 0.307 0.004
F 0.437 0.675 0.184
F 0.971 0.245 0.788
F 0.959 0.954 0.757
F 0.008 0.969 0.545
F 0.086 0.682 0.214
F 0.896 0.861 0.376
F 0.215 0.298 0.837
F 0.210 0.052 0.903
F 0.174 0.505 0.012
F 0.045 0.842 0.003
F 0.325 0.652 0.998
F 0.780 0.228 0.658
F 0.249 0.642 0.810
F 0.331 0.943 0.375
Si has 4 F at 1.56–1.57 Å; Ge has 2 to 5 N/F at 1.71–2.08 Å; C has 0 to 2 N/F at 1.15–1.36 Å; C–C contacts of 1.31–1.41 Å; C–Se contacts of 1.96 Å; C–S contacts of 1.76 Å; N–N contacts of 1.10 Å; Se–S contacts of 2.21 Å; Se–Se contacts of 2.32 Å; Se–C contacts of 1.96 Å.
By those neighbours, no two Si share an anion; the Ge polyhedra share corners with one another and form isolated groups; the C polyhedra share corners with one another and form isolated groups; no two Se share an anion; no two S share an anion. All the bonds between cations and anions together form isolated groups.
Volume 17.36 Å³/atom. Energy +37.5 meV/atom above DFT's lowest, where the learned potential had +38.3 above its own lowest of these.
On the final k-mesh, 3×3×2, the largest force is 0.069 eV/Å.
The gap is 1.91 eV, and direct to within 0.005 eV.
The valence top lies at k = (0.000, 0.000, 0.500) in the calculated cell's axes, and is 28% C p, 27% N p, 22% Se p, 7% S p and 6% Ge p. Its inverse masses along x, y and z are 0.03, 0.01 and 0.03 per electron mass.
The conduction bottom lies at k = (0.333, 0.000, 0.500) in the calculated cell's axes, and is 55% C p, 19% N p, 13% Se p, 5% C d and 4% F p. Its inverse masses along x, y and z are 0.02, 0.12 and 0.02 per electron mass.
The relaxation and the bands in r²SCAN+rVV10 took 11178 s on 16 CPU cores (AMD EPYC).
In our DFT code, on that code's own k-mesh, r²SCAN without rVV10 gives a gap of 1.91 eV and the hybrid with 38.1% exact exchange 4.44 eV. That share is 1/ε∞, with ε∞ = 2.62 from r²SCAN's linear response for F1-1, since this one's own ε∞ wasn't calculated. Adding the shift gives 4.44 eV.

S6, an ordered state of polymorph S7, has 60 atoms in the cell that was calculated.
Its relaxation, from the learned potential's structure, with the volume in Å³/atom, the pressure in GPa, the largest force in eV/Å and the energy in meV/atom above the last step's:
18.045 +0.51 0.703 +2.65
17.686 +0.70 0.722 +2.32
17.419 +0.13 0.263 +0.65
17.300 -0.18 0.178 +0.62
17.381 -0.06 0.110 +0.23
17.393 +0.01 0.105 +0.28
17.347 -0.02 0.029 +0.13
17.347 -0.03 0.855 -2.92
17.002 +0.20 0.831 -2.75
17.351 0.00 0.112 -3.15
17.425 -0.05 0.150 -3.18
17.395 -0.06 0.028 -3.22
17.296 -0.01 0.100 -3.23
17.309 -0.04 0.041 -3.26
17.293 -0.09 0.060 -3.28
17.106 -0.03 0.530 -3.11
17.243 +0.03 0.056 -3.28
17.264 -0.02 0.077 -3.29
17.264 0.00 0.991 +0.28
17.611 -0.17 0.972 +0.38
17.320 -0.03 0.239 +0.05
17.310 -0.13 0.053 +0.01
17.058 +0.12 0.342 +0.23
17.214 +0.04 0.106 +0.03
17.249 +0.01 0.021 0.00
The relaxation didn't finish. Its last structure:
P1; a 6.467, b 8.145, c 20.079, α 88.0, β 89.1, γ 78.3
Si 0.175 0.512 0.904
Si 0.572 0.310 0.422
Si 0.703 0.790 0.037
Ge 0.724 0.284 0.791
Ge 0.345 0.560 0.210
Ge 0.043 0.607 0.619
C 0.227 0.745 0.331
C 0.161 0.688 0.272
C 0.623 0.764 0.342
C 0.939 0.701 0.270
C 0.069 0.281 0.699
C 0.888 0.378 0.722
C 0.839 0.755 0.330
C 0.133 0.111 0.724
C 0.437 0.759 0.343
C 0.850 0.675 0.157
Se 0.766 0.597 0.694
Se 0.256 0.342 0.631
S 0.017 0.019 0.783
S 0.018 0.802 0.385
N 0.186 0.137 0.461
N 0.856 0.678 0.097
N 0.481 0.079 0.236
N 0.121 0.097 0.118
N 0.495 0.798 0.513
N 0.708 0.267 0.039
N 0.037 0.130 0.487
N 0.646 0.335 0.084
N 0.740 0.967 0.623
N 0.181 0.134 0.947
N 0.464 0.671 0.513
N 0.222 0.002 0.963
N 0.036 0.290 0.293
N 0.091 0.982 0.144
N 0.744 0.101 0.618
N 0.567 0.847 0.853
N 0.623 0.048 0.205
N 0.704 0.742 0.854
N 0.991 0.169 0.288
N 0.832 0.662 0.217
F 0.997 0.516 0.959
F 0.964 0.657 0.537
F 0.570 0.678 0.002
F 0.635 0.136 0.389
F 0.176 0.767 0.632
F 0.186 0.695 0.882
F 0.435 0.672 0.146
F 0.358 0.409 0.393
F 0.770 0.260 0.875
F 0.525 0.467 0.796
F 0.557 0.433 0.249
F 0.547 0.282 0.499
F 0.390 0.421 0.934
F 0.556 0.159 0.765
F 0.548 0.944 0.067
F 0.225 0.422 0.170
F 0.117 0.419 0.842
F 0.301 0.024 0.694
F 0.844 0.860 0.984
F 0.750 0.412 0.409
Si has 4 N/F at 1.56–1.68 Å; Ge has 2 or 3 F at 1.71–1.77 Å; C has 0 to 2 N/F at 1.21–1.37 Å; C–C contacts of 1.21–1.44 Å; C–S contacts of 1.63–1.73 Å; C–Se contacts of 1.86–1.92 Å; N–N contacts of 1.10 Å; Se–C contacts of 1.86–1.92 Å.
By those neighbours, no two Si share an anion; no two Ge share an anion; the C polyhedra share corners with one another and form isolated groups; no two Se share an anion; no two S share an anion. All the bonds between cations and anions together form isolated groups.

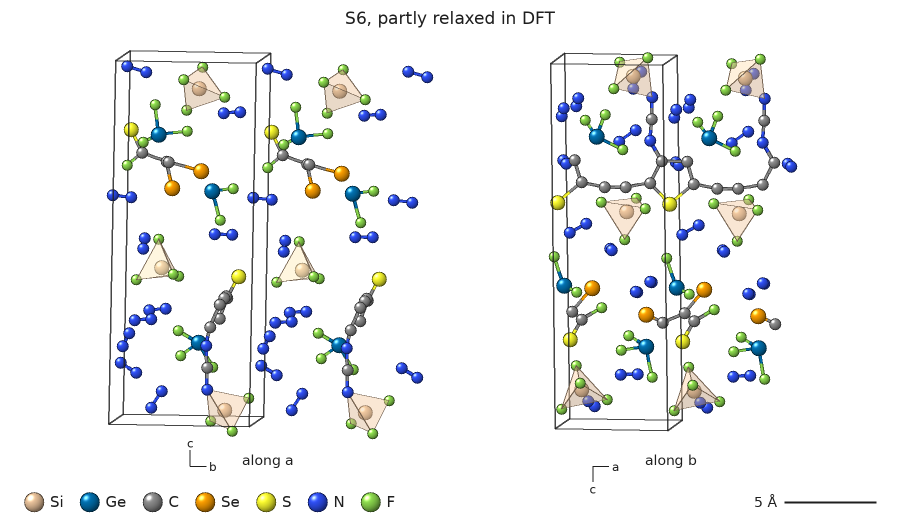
S6, partly relaxed in DFT, seen along a (left) and along b (right), with its conventional cell outlined. Polyhedra are drawn round Si.

Volume 17.25 Å³/atom. Energy +2.9 meV/atom above DFT's lowest, where the learned potential had +1.5 above its own lowest of these.
On the final k-mesh, 4×3×1, the largest force is 0.838 eV/Å.
The gap is 0.66 eV, and the smallest direct one 0.69 eV.
The valence top lies at k = (0.500, 0.333, 0.000) in the calculated cell's axes, and is 81% C p, 10% N p and 5% C d. Its inverse masses along x, y and z are 8.28, 0.01 and 0.00 per electron mass.
The conduction bottom lies at k = (0.000, 0.000, 0.000) in the calculated cell's axes, and is 61% C p, 11% F p, 10% S p and 10% Se p. Its inverse masses along x, y and z are 0.10, 0.54 and 0.00 per electron mass.
The relaxation and the bands in r²SCAN+rVV10 took 9757 s on 16 CPU cores (AMD EPYC), not counting earlier runs of it.
In our DFT code, on that code's own k-mesh, r²SCAN without rVV10 gives a gap of 1.26 eV and the hybrid with 38.1% exact exchange 3.38 eV. That share is 1/ε∞, with ε∞ = 2.62 from r²SCAN's linear response for F1-1, since this one's own ε∞ wasn't calculated. Adding the shift gives 2.78 eV.
The density of states per eV and atom, smeared by 0.1 eV, against the energy in eV from the valence top. An orbital's share counts only what lies in the atoms' spheres. Energies with no states are left out. Columns: total, C p, N p, F p, Se p.
-8.0: 0.41 0.06 0.01 0.18 0.01
-7.8: 0.46 0.02 0.01 0.27 0.01
-7.6: 0.41 0.02 0.06 0.20 0.00
-7.4: 0.64 0.04 0.27 0.14 0.00
-7.2: 0.85 0.04 0.24 0.32 0.00
-7.0: 0.74 0.03 0.17 0.32 0.00
-6.8: 0.76 0.03 0.16 0.32 0.01
-6.6: 0.89 0.02 0.29 0.30 0.01
-6.4: 1.12 0.02 0.38 0.40 0.01
-6.2: 0.89 0.02 0.29 0.34 0.00
-6.0: 1.26 0.03 0.35 0.58 0.01
-5.8: 0.92 0.04 0.29 0.34 0.01
-5.6: 0.52 0.03 0.11 0.23 0.01
-5.4: 0.81 0.02 0.10 0.48 0.01
-5.2: 1.09 0.04 0.15 0.63 0.01
-5.0: 0.94 0.05 0.16 0.48 0.02
-4.8: 0.75 0.03 0.18 0.35 0.01
-4.6: 0.52 0.03 0.14 0.22 0.00
-4.4: 0.21 0.01 0.02 0.13 0.00
-4.2: 0.25 0.03 0.01 0.13 0.00
-4.0: 0.25 0.06 0.01 0.07 0.01
-3.8: 0.06 0.01 0.00 0.02 0.01
-3.6: 0.04 0.01 0.01 0.00 0.00
-3.4: 0.23 0.02 0.01 0.03 0.05
-3.2: 0.21 0.02 0.03 0.02 0.03
-3.0: 0.06 0.02 0.01 0.00 0.00
-2.8: 0.17 0.05 0.02 0.00 0.02
-2.6: 0.25 0.03 0.02 0.01 0.04
-2.4: 0.27 0.04 0.05 0.02 0.01
-2.2: 0.02 0.00 0.00 0.00 0.00
-2.0: 0.01 0.00 0.00 0.00 0.00
-1.8: 0.08 0.02 0.01 0.00 0.00
-1.6: 0.12 0.02 0.01 0.00 0.02
-1.4: 0.11 0.02 0.01 0.00 0.02
-1.2: 0.02 0.00 0.00 0.00 0.00
-1.0: 0.07 0.02 0.01 0.00 0.00
-0.8: 0.01 0.01 0.00 0.00 0.00
0.0: 0.03 0.02 0.00 0.00 0.00
0.6: 0.05 0.02 0.00 0.00 0.00
0.8: 0.11 0.03 0.00 0.01 0.01
1.0: 0.01 0.00 0.00 0.00 0.00
1.2: 0.02 0.01 0.00 0.00 0.00
1.4: 0.02 0.01 0.00 0.00 0.00
2.0: 0.05 0.00 0.00 0.00 0.01
2.2: 0.17 0.03 0.01 0.01 0.03
2.4: 0.04 0.01 0.00 0.00 0.00
2.6: 0.13 0.00 0.05 0.00 0.00
2.8: 0.38 0.01 0.17 0.01 0.01
3.0: 0.32 0.02 0.14 0.01 0.00
3.2: 0.38 0.02 0.14 0.01 0.01
3.4: 0.38 0.03 0.13 0.01 0.01
3.6: 0.41 0.04 0.16 0.01 0.00
3.8: 0.66 0.07 0.26 0.01 0.00
4.0: 0.63 0.05 0.28 0.01 0.00
4.2: 0.49 0.02 0.25 0.01 0.00
4.4: 0.56 0.04 0.20 0.02 0.01
4.6: 0.17 0.01 0.04 0.01 0.00
4.8: 0.12 0.01 0.00 0.01 0.00
5.0: 0.14 0.01 0.01 0.01 0.01
5.2: 0.15 0.01 0.01 0.01 0.01
5.4: 0.10 0.00 0.00 0.01 0.00
5.6: 0.18 0.02 0.01 0.01 0.00
5.8: 0.30 0.04 0.02 0.02 0.00
6.0: 0.27 0.02 0.01 0.02 0.01
6.2: 0.19 0.01 0.01 0.01 0.01
6.4: 0.08 0.00 0.00 0.01 0.00
6.6: 0.20 0.01 0.01 0.01 0.00
6.8: 0.23 0.02 0.01 0.01 0.00
7.0: 0.23 0.02 0.01 0.01 0.00
7.2: 0.27 0.03 0.01 0.02 0.00
7.4: 0.34 0.03 0.01 0.02 0.00
7.6: 0.29 0.02 0.01 0.02 0.00
7.8: 0.33 0.02 0.01 0.02 0.00
8.0: 0.42 0.02 0.01 0.03 0.00
8.2: 0.38 0.02 0.01 0.03 0.00
8.4: 0.39 0.02 0.01 0.03 0.00
8.6: 0.39 0.01 0.02 0.03 0.00

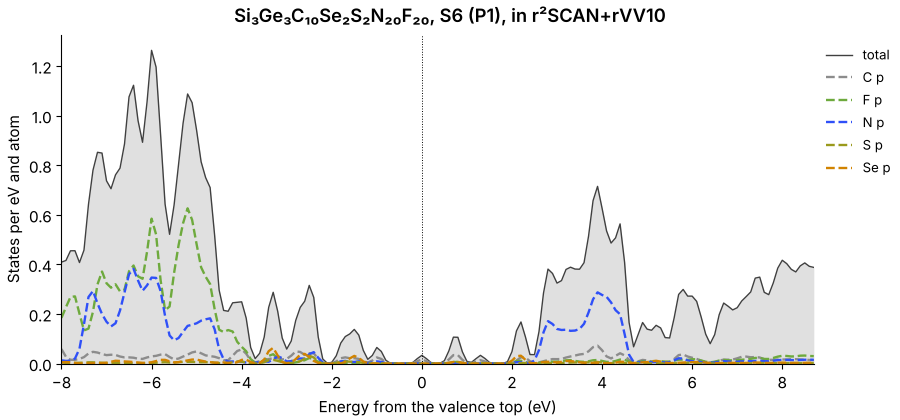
Density of states of S6, smeared by 0.1 eV. The gap on the k-mesh is 0.66 eV. The valence top has most weight on C p, and the conduction bottom on C p. No bands along a path were calculated for this cell of 60 atoms.

S7, an ordered state, has 60 atoms in the cell that was calculated.
Its relaxation, from the learned potential's structure, with the volume in Å³/atom, the pressure in GPa, the largest force in eV/Å and the energy in meV/atom above the last step's:
18.020 +0.51 0.706 +7.08
17.661 +0.70 0.714 +6.70
17.371 +0.29 0.253 +4.92
17.225 -0.12 0.140 +4.82
17.275 -0.05 0.068 +4.53
17.312 -0.06 0.102 +4.51
17.214 -0.01 0.044 +4.42
17.109 -0.01 0.087 +4.40
17.137 -0.06 0.187 +4.31
17.214 -0.09 0.201 +4.21
17.246 -0.04 0.077 +4.12
17.285 -0.03 0.140 +4.04
17.255 +0.02 0.113 +3.93
17.176 -0.02 0.115 +3.85
17.155 -0.05 0.179 +3.79
17.234 -0.01 0.291 +3.75
17.334 -0.13 0.114 +3.72
17.187 +0.01 0.286 +3.68
17.207 -0.05 0.191 +3.65
17.187 -0.10 0.114 +3.62
17.052 +0.03 0.279 +3.66
17.103 -0.04 0.391 +3.59
17.221 -0.05 0.285 +3.60
17.103 -0.06 0.858 +0.50
17.448 -0.25 0.876 +0.60
17.195 -0.01 0.117 +0.22
17.248 -0.08 0.086 +0.19
17.188 -0.02 0.052 +0.17
17.192 -0.08 0.099 +0.15
17.102 -0.02 0.176 +0.16
17.192 -0.01 0.909 +3.74
16.850 +0.23 0.937 +3.99
17.234 -0.03 0.231 +3.54
17.255 -0.04 0.168 +3.51
17.232 -0.11 0.078 +3.46
17.054 +0.03 0.267 +3.52
17.143 0.00 0.046 +3.44
17.158 -0.06 0.042 +3.44
17.149 -0.08 0.124 +3.43
17.119 -0.10 0.483 +3.42
17.136 -0.10 0.058 +3.39
17.136 -0.07 0.878 +0.31
16.795 +0.17 0.859 +0.51
17.142 -0.02 0.124 +0.05
17.180 -0.07 0.076 +0.04
17.148 -0.08 0.039 +0.01
17.020 +0.03 0.140 +0.04
17.093 0.00 0.039 0.00
Relaxed:
P1; a 6.455, b 8.192, c 19.940, α 92.4, β 92.6, γ 102.8
Si 0.196 0.518 0.099
Si 0.523 0.619 0.578
Si 0.702 0.216 0.965
Ge 0.764 0.767 0.213
Ge 0.319 0.415 0.790
Ge 0.119 0.487 0.385
C 0.179 0.206 0.668
C 0.122 0.275 0.728
C 0.572 0.185 0.658
C 0.901 0.263 0.730
C 0.126 0.797 0.306
C 0.940 0.692 0.283
C 0.789 0.197 0.669
C 0.186 0.961 0.280
C 0.384 0.190 0.657
C 0.830 0.309 0.844
Se 0.826 0.477 0.310
Se 0.325 0.753 0.373
S 0.058 0.039 0.222
S 0.959 0.141 0.613
N 0.157 0.804 0.542
N 0.846 0.318 0.905
N 0.457 0.893 0.764
N 0.106 0.897 0.882
N 0.427 0.249 0.500
N 0.712 0.740 0.964
N 0.985 0.783 0.532
N 0.642 0.663 0.919
N 0.838 0.108 0.384
N 0.201 0.889 0.059
N 0.467 0.136 0.478
N 0.226 0.012 0.037
N 0.001 0.671 0.710
N 0.077 0.006 0.856
N 0.852 0.987 0.404
N 0.589 0.191 0.151
N 0.604 0.922 0.796
N 0.730 0.294 0.150
N 0.961 0.794 0.711
N 0.801 0.311 0.784
F 0.010 0.504 0.044
F 0.046 0.443 0.466
F 0.574 0.332 0.001
F 0.592 0.801 0.611
F 0.258 0.332 0.370
F 0.209 0.339 0.120
F 0.417 0.317 0.855
F 0.304 0.531 0.604
F 0.801 0.774 0.128
F 0.563 0.581 0.207
F 0.528 0.535 0.751
F 0.502 0.629 0.500
F 0.409 0.605 0.069
F 0.597 0.895 0.238
F 0.541 0.054 0.934
F 0.209 0.561 0.831
F 0.150 0.621 0.162
F 0.362 0.056 0.310
F 0.852 0.158 0.018
F 0.696 0.519 0.596
Si has 4 N/F at 1.56–1.69 Å; Ge has 2 or 3 F at 1.71–1.77 Å; C has 0 to 2 N/F at 1.21–1.37 Å; C–C contacts of 1.22–1.44 Å; C–S contacts of 1.63–1.73 Å; C–Se contacts of 1.86–1.91 Å; N–N contacts of 1.10 Å; Se–C contacts of 1.86–1.91 Å.
By those neighbours, no two Si share an anion; no two Ge share an anion; the C polyhedra share corners with one another and form isolated groups; no two Se share an anion; no two S share an anion. All the bonds between cations and anions together form isolated groups.

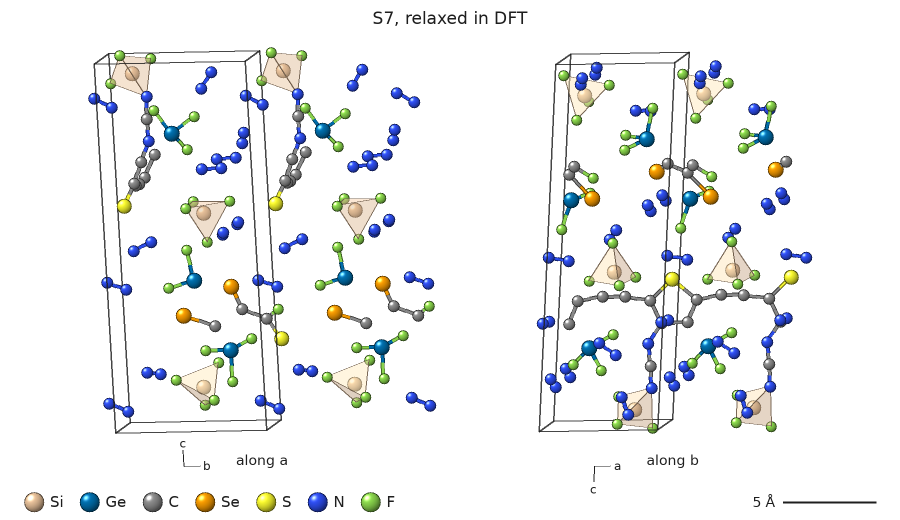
S7, relaxed in DFT, seen along a (left) and along b (right), with its conventional cell outlined. Polyhedra are drawn round Si.

Volume 17.09 Å³/atom. Energy +1.8 meV/atom above DFT's lowest, where the learned potential had +1.7 above its own lowest of these.
On the final k-mesh, 4×3×2, the largest force is 0.037 eV/Å.
The gap is 0.62 eV, and the smallest direct one 0.64 eV.
The valence top lies at k = (0.500, 0.333, 0.500) in the calculated cell's axes, and is 82% C p, 9% N p and 5% C d. Its inverse masses along x, y and z are 9.69, 0.01 and 0.00 per electron mass.
The conduction bottom lies at k = (0.000, 0.000, 0.000) in the calculated cell's axes, and is 60% C p, 11% F p, 10% S p and 10% Se p. Its inverse masses along x, y and z are 0.09, 0.56 and 0.00 per electron mass.
The relaxation and the bands in r²SCAN+rVV10 took 19024 s on 16 CPU cores (AMD EPYC), not counting earlier runs of it.
In our DFT code, on that code's own k-mesh, r²SCAN without rVV10 gives a gap of 1.28 eV and the hybrid with 38.1% exact exchange 3.36 eV. That share is 1/ε∞, with ε∞ = 2.62 from r²SCAN's linear response for F1-1, since this one's own ε∞ wasn't calculated. Adding the shift gives 2.70 eV.
The density of states per eV and atom, smeared by 0.1 eV, against the energy in eV from the valence top. An orbital's share counts only what lies in the atoms' spheres. Energies with no states are left out. Columns: total, C p, N p, F p, Se p.
-8.0: 0.39 0.03 0.01 0.21 0.01
-7.8: 0.52 0.02 0.02 0.30 0.00
-7.6: 0.53 0.03 0.18 0.16 0.00
-7.4: 0.67 0.05 0.24 0.18 0.00
-7.2: 0.73 0.03 0.18 0.31 0.00
-7.0: 0.73 0.03 0.19 0.31 0.00
-6.8: 0.79 0.03 0.20 0.31 0.01
-6.6: 1.01 0.03 0.33 0.35 0.01
-6.4: 1.05 0.02 0.35 0.38 0.01
-6.2: 0.95 0.02 0.29 0.39 0.00
-6.0: 1.26 0.03 0.36 0.57 0.01
-5.8: 0.75 0.04 0.22 0.26 0.02
-5.6: 0.60 0.02 0.10 0.32 0.01
-5.4: 0.88 0.03 0.11 0.51 0.01
-5.2: 1.11 0.04 0.16 0.63 0.01
-5.0: 0.83 0.04 0.16 0.40 0.01
-4.8: 0.75 0.03 0.19 0.34 0.01
-4.6: 0.36 0.02 0.08 0.16 0.00
-4.4: 0.22 0.01 0.01 0.14 0.00
-4.2: 0.26 0.05 0.01 0.11 0.00
-4.0: 0.19 0.04 0.00 0.05 0.02
-3.8: 0.04 0.01 0.00 0.01 0.00
-3.6: 0.06 0.01 0.01 0.01 0.01
-3.4: 0.28 0.02 0.02 0.04 0.06
-3.2: 0.16 0.02 0.02 0.01 0.02
-3.0: 0.07 0.03 0.01 0.00 0.00
-2.8: 0.19 0.05 0.03 0.01 0.02
-2.6: 0.31 0.04 0.03 0.02 0.04
-2.4: 0.17 0.03 0.03 0.01 0.01
-2.0: 0.03 0.01 0.00 0.00 0.00
-1.8: 0.09 0.02 0.01 0.00 0.00
-1.6: 0.12 0.02 0.01 0.00 0.03
-1.4: 0.09 0.01 0.01 0.00 0.02
-1.2: 0.03 0.01 0.00 0.00 0.00
-1.0: 0.06 0.02 0.01 0.00 0.00
0.0: 0.03 0.02 0.00 0.00 0.00
0.6: 0.08 0.02 0.00 0.00 0.00
0.8: 0.08 0.03 0.00 0.00 0.01
1.0: 0.02 0.01 0.00 0.00 0.00
1.2: 0.02 0.01 0.00 0.00 0.00
2.0: 0.07 0.01 0.00 0.00 0.01
2.2: 0.17 0.02 0.01 0.01 0.03
2.4: 0.03 0.00 0.01 0.00 0.00
2.6: 0.21 0.01 0.10 0.00 0.00
2.8: 0.33 0.02 0.15 0.01 0.00
3.0: 0.42 0.03 0.16 0.01 0.01
3.2: 0.45 0.03 0.14 0.02 0.01
3.4: 0.35 0.03 0.14 0.01 0.00
3.6: 0.42 0.04 0.17 0.01 0.00
3.8: 0.68 0.06 0.28 0.01 0.00
4.0: 0.57 0.04 0.27 0.01 0.00
4.2: 0.47 0.03 0.21 0.01 0.00
4.4: 0.48 0.03 0.17 0.02 0.01
4.6: 0.11 0.01 0.01 0.01 0.00
4.8: 0.15 0.01 0.00 0.01 0.01
5.0: 0.10 0.01 0.00 0.01 0.01
5.2: 0.12 0.01 0.00 0.01 0.01
5.4: 0.12 0.01 0.01 0.01 0.00
5.6: 0.29 0.03 0.02 0.02 0.00
5.8: 0.29 0.03 0.01 0.02 0.00
6.0: 0.26 0.02 0.01 0.02 0.01
6.2: 0.14 0.01 0.00 0.01 0.00
6.4: 0.08 0.01 0.00 0.00 0.00
6.6: 0.24 0.02 0.01 0.01 0.00
6.8: 0.23 0.02 0.01 0.01 0.00
7.0: 0.28 0.03 0.01 0.02 0.00
7.2: 0.22 0.02 0.01 0.02 0.00
7.4: 0.28 0.02 0.01 0.02 0.00
7.6: 0.30 0.02 0.01 0.02 0.00
7.8: 0.35 0.02 0.01 0.03 0.00
8.0: 0.36 0.02 0.01 0.03 0.00
8.2: 0.41 0.02 0.02 0.03 0.00
8.4: 0.41 0.02 0.02 0.03 0.00
8.6: 0.40 0.01 0.02 0.03 0.00

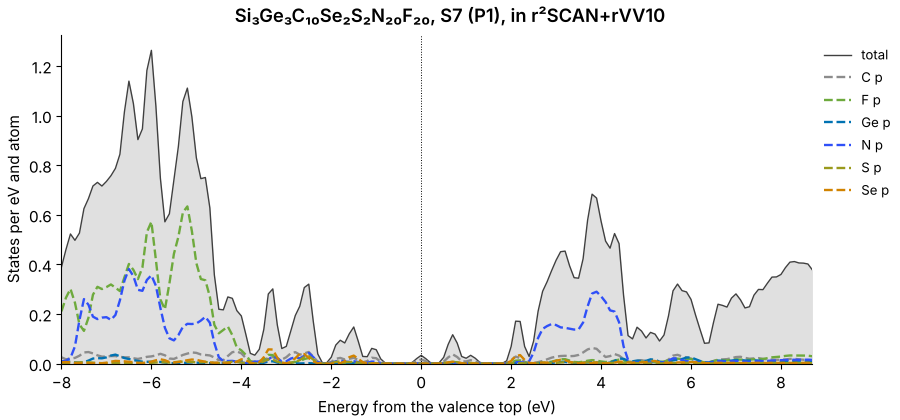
Density of states of S7, smeared by 0.1 eV. The gap on the k-mesh is 0.62 eV. The valence top has most weight on C p, and the conduction bottom on C p. No bands along a path were calculated for this cell of 60 atoms.
